# The electronic structure of CaAlSClO, state by state

The nominal charges in CaAlSClO are Ca +2, Al +3, S -2, Cl -1 and O -2. A search with a learned interatomic potential found its low states, of which a few were chosen to stand for the rest. The states were relaxed in DFT (VASP 6.6.1, r²SCAN+rVV10, PAW, a cutoff of 600 eV, no spin-orbit coupling and no U), keeping their symmetry. They were picked by the potential's energies, as the lowest states of the close polymorphs and of some unlike ones, so some low states are left out. The relaxations used a coarser k-mesh than the final energies and bands. A structure is given by its space group, its conventional cell in Å and degrees, and one atom of each site, with its Wyckoff position and fractional coordinates. Wave vectors and meshes refer to the primitive cell that was calculated, which isn't always the one printed. An atom's neighbours are those within 1.2 times the distance of its nearest, with each distance scaled by the two atoms' covalent radii, and any within the sum of those radii.

S1, an ordered state, has 20 atoms in the cell that was calculated.
Its relaxation, from the learned potential's structure, with the volume in Å³/atom, the pressure in GPa, the largest force in eV/Å and the energy in meV/atom above the last step's:
22.561 +0.16 0.105 +0.26
22.112 +0.99 0.099 +1.02
22.484 +0.03 0.008 0.00
Relaxed:
C2; a 14.045, b 5.480, c 11.752, α 90.0, β 96.1, γ 90.0
Ca 4c 0.713 0.057 0.240
Ca 4c 0.581 0.050 0.653
Al 4c 0.713 0.469 0.047
Al 2a 0.000 0.771 0.000
Al 2a 0.000 0.242 0.000
S 4c 0.735 0.562 0.233
S 4c 0.988 0.508 0.855
Cl 4c 0.904 0.050 0.328
Cl 4c 0.888 0.559 0.569
O 4c 0.729 0.151 0.046
O 4c 0.588 0.507 0.005
Ca has 6 S/Cl/O at 2.37–2.94 Å; Al has 4 S/O at 1.74–2.23 Å.
By those neighbours, the Ca polyhedra share corners and edges with one another and form sheets; the Al polyhedra share corners and edges with one another and form sheets. All the bonds between cations and anions together form a three-dimensional network.

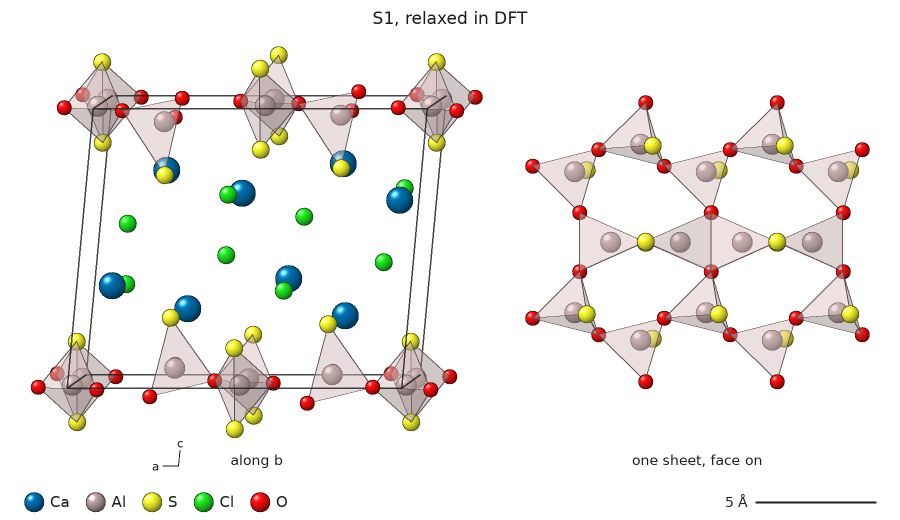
S1, relaxed in DFT, seen along b (left) and as one sheet, face on (right), with its conventional cell outlined. Polyhedra are drawn round Al, and the bonds of Ca are left out.

Volume 22.48 Å³/atom. Energy +6.8 meV/atom above DFT's lowest, where the learned potential had 0.0 above its own lowest of these.
On the final k-mesh, 5×4×2, the largest force is 0.009 eV/Å.
The gap is 4.47 eV, and the smallest direct one 4.49 eV.
The valence top lies at A, and is 72% S p, 11% O p, 7% Cl p, 4% Ca d and 3% Ca s. Its inverse masses along x, y and z are 0.40, -0.22 and 0.12 per electron mass.
The conduction bottom lies at Γ, and is 20% O s, 20% Ca s, 18% Al s, 18% S s and 10% Ca d. Its inverse masses along x, y and z are 2.10, 2.39 and 1.62 per electron mass.
The relaxation and the bands in r²SCAN+rVV10 took 1378 s on 16 CPU cores (Intel(R) Xeon(R) Processor @ 2.80GHz).
In our DFT code, on that code's own k-mesh, r²SCAN without rVV10 gives a gap of 4.55 eV and the hybrid with 31.3% exact exchange 6.61 eV. That share is 1/ε∞, with ε∞ = 3.19 from r²SCAN's linear response for S2, since this one's own ε∞ wasn't calculated. Adding the shift gives 6.54 eV.
The bands nearest the valence top, in eV from it:
Γ: -1.25 -1.08 -0.99 -0.81 -0.30 -0.20 -0.02 -0.01 4.47 5.12 5.20 5.24 5.46 5.51 5.85 5.96
C: -1.22 -1.18 -1.11 -1.08 -0.80 -0.77 -0.17 -0.08 5.24 5.45 5.52 5.84 5.98 6.17 6.20 6.29
C_2: -1.22 -1.18 -1.11 -1.08 -0.80 -0.77 -0.17 -0.08 5.24 5.45 5.52 5.84 5.98 6.17 6.20 6.29
Y_2: -1.04 -1.03 -0.95 -0.90 -0.33 -0.27 -0.16 -0.12 4.80 5.05 5.21 5.26 5.28 5.57 5.57 5.82
M_2: -1.30 -1.00 -1.00 -0.83 -0.31 -0.28 -0.17 -0.10 4.92 4.96 5.15 5.36 5.52 5.56 5.65 5.80
D: -1.22 -1.19 -1.11 -1.09 -0.79 -0.78 -0.16 -0.10 5.42 5.43 5.63 5.96 6.05 6.15 6.24 6.27
D_2: -1.22 -1.19 -1.11 -1.09 -0.79 -0.78 -0.16 -0.10 5.42 5.43 5.63 5.96 6.05 6.15 6.24 6.27
A: -1.30 -1.23 -1.08 -0.88 -0.29 -0.21 -0.03 0.00 4.70 5.10 5.25 5.34 5.58 5.66 5.68 5.75
L_2: -1.26 -1.20 -1.12 -1.08 -0.82 -0.79 -0.17 -0.09 5.38 5.64 5.75 5.97 6.03 6.17 6.21 6.33
V_2: -1.23 -1.16 -1.14 -1.11 -0.82 -0.78 -0.17 -0.08 5.31 5.48 5.58 5.89 6.08 6.19 6.28 6.30
0.5 of the way from Γ to C: -1.20 -1.16 -1.10 -0.97 -0.65 -0.64 -0.08 -0.04 5.14 5.44 5.50 5.56 5.70 5.83 6.02 6.06
0.5 of the way from C_2 to Y_2: -1.11 -1.03 -1.02 -0.95 -0.60 -0.51 -0.18 -0.04 4.99 5.13 5.27 5.41 5.53 5.76 5.90 5.99
0.5 of the way from Y_2 to Γ: -1.11 -1.07 -0.96 -0.86 -0.32 -0.22 -0.11 -0.08 4.77 5.02 5.15 5.22 5.34 5.47 5.80 5.88
0.5 of the way from Γ to M_2: -1.19 -1.10 -0.98 -0.84 -0.31 -0.23 -0.11 -0.07 4.82 5.07 5.12 5.25 5.36 5.59 5.73 5.89
0.5 of the way from M_2 to D: -1.26 -1.07 -1.03 -0.91 -0.60 -0.53 -0.16 -0.05 5.07 5.17 5.30 5.55 5.69 5.82 5.82 5.93
0.5 of the way from D_2 to A: -1.25 -1.18 -1.11 -1.04 -0.67 -0.61 -0.07 -0.05 5.27 5.54 5.61 5.67 5.74 5.86 5.88 6.07
0.5 of the way from A to Γ: -1.25 -1.15 -1.03 -0.85 -0.30 -0.21 -0.02 -0.01 4.57 5.13 5.23 5.28 5.54 5.59 5.69 5.95
0.5 of the way from L_2 to Γ: -1.26 -1.12 -1.07 -0.96 -0.62 -0.56 -0.09 -0.02 5.10 5.37 5.51 5.57 5.62 5.78 5.88 6.03
0.5 of the way from Γ to V_2: -1.20 -1.12 -1.06 -0.95 -0.62 -0.57 -0.10 -0.02 5.05 5.33 5.45 5.50 5.64 5.70 5.96 6.03
The density of states per eV and atom, smeared by 0.1 eV, against the energy in eV from the valence top. An orbital's share counts only what lies in the atoms' spheres. Energies with no states are left out. Columns: total, O p, S p, Cl p, Ca d.
-7.2: 0.09 0.05 0.00 0.00 0.00
-7.0: 0.29 0.16 0.00 0.00 0.00
-6.8: 0.11 0.06 0.00 0.00 0.00
-6.6: 0.01 0.00 0.00 0.00 0.00
-6.0: 0.10 0.04 0.00 0.00 0.00
-5.8: 0.25 0.11 0.01 0.00 0.00
-5.6: 0.27 0.13 0.01 0.00 0.00
-5.4: 0.17 0.09 0.00 0.00 0.00
-5.2: 0.15 0.08 0.00 0.00 0.00
-5.0: 0.08 0.05 0.00 0.00 0.00
-4.8: 0.32 0.17 0.00 0.00 0.00
-4.6: 0.33 0.18 0.01 0.00 0.00
-4.4: 0.33 0.14 0.01 0.00 0.00
-4.2: 0.47 0.16 0.03 0.00 0.00
-4.0: 0.39 0.16 0.02 0.00 0.00
-3.8: 0.36 0.16 0.02 0.00 0.00
-3.6: 0.29 0.16 0.01 0.00 0.00
-3.4: 0.21 0.10 0.01 0.01 0.00
-3.2: 0.46 0.13 0.02 0.04 0.00
-3.0: 0.77 0.18 0.03 0.12 0.01
-2.8: 0.85 0.21 0.03 0.14 0.01
-2.6: 1.04 0.18 0.04 0.20 0.01
-2.4: 1.21 0.18 0.04 0.26 0.02
-2.2: 1.33 0.16 0.06 0.31 0.02
-2.0: 1.28 0.19 0.05 0.29 0.02
-1.8: 0.96 0.16 0.04 0.22 0.01
-1.6: 0.92 0.08 0.05 0.23 0.01
-1.4: 0.99 0.08 0.10 0.20 0.01
-1.2: 0.95 0.09 0.14 0.11 0.01
-1.0: 0.86 0.10 0.15 0.06 0.01
-0.8: 0.49 0.05 0.09 0.02 0.02
-0.6: 0.30 0.01 0.06 0.01 0.01
-0.4: 0.25 0.01 0.06 0.01 0.01
-0.2: 0.57 0.02 0.13 0.01 0.01
0.0: 0.52 0.02 0.12 0.01 0.01
0.2: 0.02 0.00 0.01 0.00 0.00
4.4: 0.01 0.00 0.00 0.00 0.00
4.6: 0.02 0.00 0.00 0.00 0.00
4.8: 0.10 0.00 0.00 0.00 0.02
5.0: 0.27 0.00 0.00 0.00 0.07
5.2: 0.47 0.01 0.01 0.00 0.15
5.4: 0.73 0.01 0.01 0.01 0.24
5.6: 0.68 0.01 0.01 0.01 0.22
5.8: 0.63 0.01 0.01 0.01 0.21
6.0: 0.97 0.02 0.01 0.01 0.36
6.2: 0.96 0.02 0.01 0.01 0.38
6.4: 1.01 0.02 0.01 0.01 0.43
6.6: 1.18 0.02 0.01 0.01 0.55
6.8: 1.06 0.02 0.01 0.01 0.50
7.0: 0.87 0.02 0.01 0.01 0.34
7.2: 0.82 0.01 0.01 0.01 0.37
7.4: 0.94 0.02 0.01 0.01 0.43
7.6: 0.77 0.02 0.01 0.01 0.31
7.8: 0.85 0.02 0.02 0.01 0.35

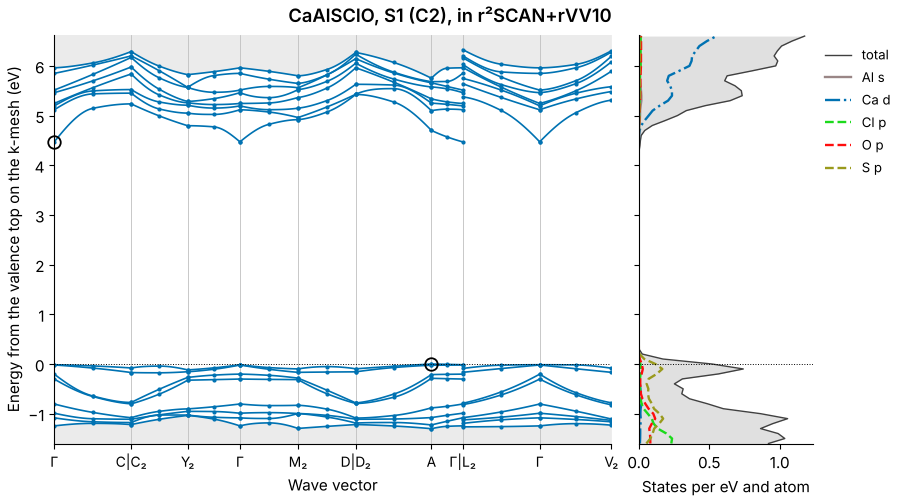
Bands and density of states of S1, in its cell of 20 atoms. The gap is 4.47 eV and indirect. The valence top lies at A with most weight on S p, and the conduction bottom at Γ with most on O s. Dots are calculated levels and lines join them in order of energy; only 16 bands round the valence top were kept, and any others lie in the grey areas. Rings mark the band edges.

S2, an ordered state, has 60 atoms in the cell that was calculated.
Its relaxation, from the learned potential's structure, with the volume in Å³/atom, the pressure in GPa, the largest force in eV/Å and the energy in meV/atom above the last step's:
21.022 +0.21 0.079 +0.20
20.624 +0.92 0.114 +0.89
20.946 +0.07 0.064 +0.03
20.984 -0.11 0.141 +0.14
20.967 +0.03 0.043 +0.02
20.979 +0.03 0.082 +0.04
20.963 +0.03 0.004 0.00
Relaxed:
P1; a 7.382, b 11.366, c 15.669, α 96.8, β 97.9, γ 102.2
Ca 0.226 0.719 0.311
Ca 0.139 0.225 0.733
Ca 0.858 0.704 0.499
Ca 0.018 0.361 0.489
Ca 0.944 0.200 0.237
Ca 0.242 0.587 0.737
Ca 0.394 0.113 0.284
Ca 0.651 0.347 0.678
Ca 0.629 0.484 0.250
Ca 0.932 0.870 0.749
Ca 0.739 0.845 0.251
Ca 0.486 0.955 0.705
Al 0.005 0.908 0.055
Al 0.925 0.111 0.937
Al 0.951 0.631 0.053
Al 0.971 0.387 0.937
Al 0.671 0.241 0.031
Al 0.583 0.447 0.938
Al 0.625 0.969 0.041
Al 0.633 0.721 0.939
Al 0.336 0.572 0.047
Al 0.245 0.773 0.953
Al 0.293 0.297 0.048
Al 0.297 0.045 0.946
S 0.823 0.087 0.798
S 0.058 0.984 0.192
S 0.977 0.405 0.800
S 0.903 0.661 0.187
S 0.452 0.421 0.803
S 0.811 0.355 0.149
S 0.575 0.766 0.807
S 0.603 0.023 0.174
S 0.046 0.710 0.836
S 0.421 0.653 0.182
S 0.274 0.048 0.809
S 0.295 0.305 0.187
Cl 0.697 0.852 0.597
Cl 0.004 0.858 0.397
Cl 0.176 0.212 0.391
Cl 0.016 0.552 0.394
Cl 0.868 0.205 0.590
Cl 0.861 0.514 0.596
Cl 0.343 0.456 0.596
Cl 0.503 0.925 0.364
Cl 0.377 0.141 0.622
Cl 0.530 0.609 0.393
Cl 0.168 0.785 0.629
Cl 0.710 0.282 0.358
O 0.731 0.344 0.954
O 0.754 0.857 0.015
O 0.090 0.774 0.033
O 0.069 0.264 0.975
O 0.408 0.681 0.977
O 0.420 0.190 0.007
O 0.740 0.101 0.000
O 0.732 0.599 0.975
O 0.071 0.016 0.981
O 0.083 0.524 0.013
O 0.414 0.436 0.013
O 0.394 0.924 0.979
Ca has 6 or 7 S/Cl at 2.61–3.22 Å (uncounted ones from 3.27); Al has 4 S/O at 1.77–2.19 Å.
By those neighbours, the Ca polyhedra share corners, edges and faces with one another and form sheets; the Al polyhedra share corners with one another and form sheets. All the bonds between cations and anions together form a three-dimensional network.

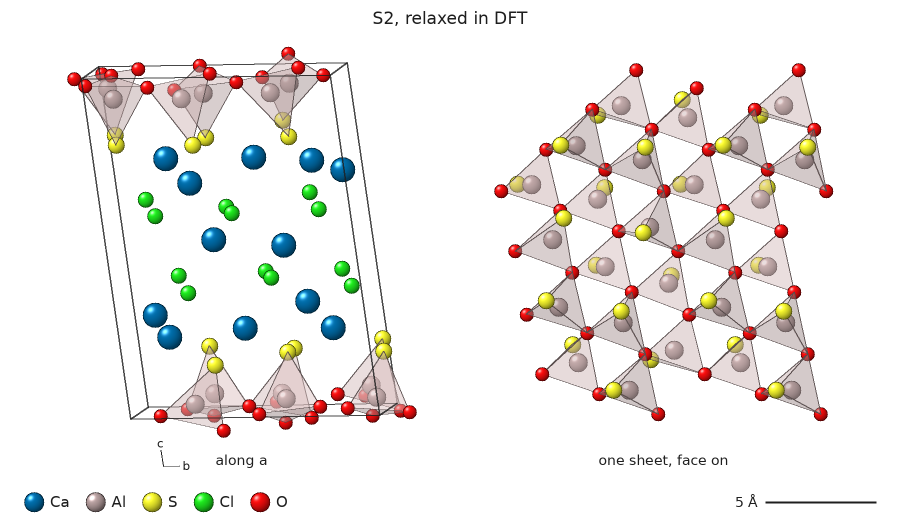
S2, relaxed in DFT, seen along a (left) and as one sheet, face on (right), with its conventional cell outlined. Polyhedra are drawn round Al, and the bonds of Ca are left out.

Volume 20.96 Å³/atom. Energy 0.0 meV/atom above DFT's lowest, where the learned potential had 0.0 above its own lowest of these.
On the final k-mesh, 3×2×2, the largest force is 0.024 eV/Å.
The gap is 3.55 eV, and the smallest direct one 3.56 eV.
The valence top lies at k = (0.000, 0.500, 0.000) in the calculated cell's axes, and is 83% S p, 5% Ca d and 3% O p. Its inverse masses along x, y and z are 0.69, 0.37 and 0.00 per electron mass.
The conduction bottom lies at k = (0.000, 0.000, 0.000) in the calculated cell's axes, and is 27% O s, 25% Al s, 18% Ca s, 13% S s and 6% S p. Its inverse masses along x, y and z are 2.34, 2.19 and 1.61 per electron mass.
The relaxation and the bands in r²SCAN+rVV10 took 3842 s on 60 CPU cores (Intel(R) Xeon(R) Processor).
In our DFT code, on that code's own k-mesh, r²SCAN without rVV10 gives a gap of 3.60 eV and the hybrid with 31.3% exact exchange 5.62 eV. That share is 1/ε∞, with ε∞ = 3.19 from r²SCAN's linear response for this state. Adding the shift gives 5.56 eV.
The bands nearest the valence top, in eV from it:
Γ: -0.53 -0.50 -0.35 -0.29 -0.22 -0.18 -0.03 -0.01 3.55 4.05 4.08 4.18 4.21 4.29 4.38 4.49
X: -0.53 -0.50 -0.35 -0.29 -0.22 -0.18 -0.03 -0.01 3.68 4.02 4.05 4.16 4.27 4.32 4.36 4.45
Y: -0.52 -0.50 -0.40 -0.29 -0.26 -0.24 -0.03 0.00 3.91 4.01 4.04 4.08 4.21 4.24 4.43 4.51
Z: -1.07 -0.98 -0.88 -0.81 -0.55 -0.54 -0.11 -0.10 4.11 4.17 4.20 4.33 4.45 4.50 4.53 4.55
R_2: -1.09 -1.01 -0.82 -0.76 -0.59 -0.57 -0.13 -0.12 4.09 4.11 4.20 4.32 4.42 4.50 4.56 4.57
T_2: -1.09 -1.01 -0.82 -0.76 -0.59 -0.57 -0.13 -0.12 4.04 4.17 4.22 4.32 4.39 4.51 4.59 4.61
U_2: -1.07 -0.98 -0.88 -0.80 -0.55 -0.54 -0.11 -0.10 4.11 4.14 4.23 4.32 4.45 4.47 4.53 4.58
V_2: -0.52 -0.50 -0.40 -0.29 -0.26 -0.23 -0.03 0.00 3.90 3.99 4.07 4.10 4.23 4.28 4.45 4.46
0.2 of the way from Γ to X: -0.53 -0.50 -0.35 -0.29 -0.22 -0.18 -0.03 -0.01 3.56 4.05 4.08 4.18 4.22 4.29 4.38 4.49
0.4 of the way from Γ to X: -0.53 -0.50 -0.35 -0.29 -0.22 -0.18 -0.03 -0.01 3.59 4.04 4.07 4.17 4.24 4.30 4.38 4.49
0.6 of the way from Γ to X: -0.53 -0.50 -0.35 -0.29 -0.22 -0.18 -0.03 -0.01 3.63 4.03 4.06 4.17 4.26 4.31 4.38 4.47
0.8 of the way from Γ to X: -0.53 -0.50 -0.35 -0.29 -0.22 -0.18 -0.03 -0.01 3.66 4.02 4.05 4.17 4.27 4.32 4.37 4.45
0.2 of the way from Y to Γ: -0.52 -0.50 -0.39 -0.29 -0.26 -0.23 -0.03 -0.01 3.88 3.96 4.04 4.14 4.21 4.24 4.42 4.51
0.4 of the way from Y to Γ: -0.53 -0.51 -0.38 -0.29 -0.25 -0.22 -0.04 -0.01 3.76 3.98 4.05 4.18 4.21 4.25 4.41 4.51
0.6 of the way from Y to Γ: -0.53 -0.51 -0.36 -0.29 -0.23 -0.21 -0.04 -0.02 3.65 4.01 4.06 4.19 4.21 4.27 4.40 4.50
0.8 of the way from Y to Γ: -0.53 -0.50 -0.35 -0.29 -0.22 -0.19 -0.03 -0.01 3.58 4.04 4.07 4.18 4.21 4.28 4.39 4.49
0.2 of the way from Γ to Z: -0.57 -0.55 -0.41 -0.35 -0.25 -0.22 -0.05 -0.03 3.62 4.07 4.08 4.20 4.22 4.30 4.40 4.47
0.4 of the way from Γ to Z: -0.69 -0.65 -0.56 -0.50 -0.34 -0.31 -0.08 -0.06 3.79 4.08 4.12 4.24 4.26 4.35 4.44 4.47
0.6 of the way from Γ to Z: -0.84 -0.75 -0.72 -0.67 -0.45 -0.44 -0.10 -0.08 4.00 4.10 4.16 4.28 4.30 4.41 4.47 4.51
0.8 of the way from Γ to Z: -0.99 -0.92 -0.83 -0.76 -0.53 -0.52 -0.10 -0.09 4.10 4.14 4.19 4.31 4.39 4.46 4.49 4.58
0.2 of the way from R_2 to Γ: -0.99 -0.92 -0.79 -0.73 -0.57 -0.55 -0.13 -0.12 4.08 4.12 4.18 4.31 4.38 4.45 4.57 4.58
0.4 of the way from R_2 to Γ: -0.80 -0.76 -0.73 -0.67 -0.49 -0.45 -0.11 -0.09 4.05 4.07 4.14 4.27 4.30 4.39 4.53 4.58
0.6 of the way from R_2 to Γ: -0.68 -0.65 -0.57 -0.50 -0.36 -0.31 -0.08 -0.06 3.83 4.07 4.11 4.23 4.28 4.32 4.44 4.51
0.8 of the way from R_2 to Γ: -0.57 -0.54 -0.41 -0.35 -0.26 -0.22 -0.05 -0.03 3.63 4.06 4.09 4.20 4.23 4.29 4.39 4.50
0.2 of the way from Γ to T_2: -0.57 -0.54 -0.41 -0.35 -0.26 -0.22 -0.05 -0.03 3.62 4.06 4.09 4.20 4.23 4.30 4.39 4.50
0.4 of the way from Γ to T_2: -0.68 -0.65 -0.57 -0.50 -0.36 -0.31 -0.08 -0.06 3.82 4.07 4.12 4.23 4.27 4.33 4.43 4.51
0.6 of the way from Γ to T_2: -0.80 -0.76 -0.73 -0.67 -0.49 -0.45 -0.11 -0.09 4.02 4.09 4.15 4.26 4.34 4.37 4.47 4.57
0.8 of the way from Γ to T_2: -0.99 -0.92 -0.79 -0.73 -0.57 -0.55 -0.13 -0.12 4.04 4.16 4.20 4.31 4.38 4.49 4.50 4.61
0.2 of the way from U_2 to Γ: -0.99 -0.92 -0.83 -0.76 -0.53 -0.52 -0.10 -0.09 4.11 4.13 4.19 4.31 4.42 4.45 4.51 4.55
0.4 of the way from U_2 to Γ: -0.84 -0.76 -0.72 -0.67 -0.45 -0.44 -0.10 -0.08 4.01 4.09 4.14 4.26 4.36 4.39 4.49 4.51
0.6 of the way from U_2 to Γ: -0.69 -0.65 -0.56 -0.50 -0.34 -0.31 -0.08 -0.06 3.80 4.08 4.12 4.22 4.29 4.34 4.43 4.47
0.8 of the way from U_2 to Γ: -0.57 -0.55 -0.41 -0.35 -0.25 -0.22 -0.05 -0.03 3.62 4.06 4.09 4.19 4.23 4.30 4.39 4.48
0.2 of the way from Γ to V_2: -0.53 -0.50 -0.35 -0.29 -0.22 -0.19 -0.03 -0.01 3.58 4.03 4.08 4.17 4.22 4.29 4.39 4.49
0.4 of the way from Γ to V_2: -0.53 -0.51 -0.36 -0.29 -0.23 -0.21 -0.04 -0.02 3.67 3.98 4.07 4.16 4.24 4.28 4.40 4.49
0.6 of the way from Γ to V_2: -0.53 -0.51 -0.38 -0.29 -0.25 -0.22 -0.04 -0.01 3.80 3.94 4.06 4.15 4.24 4.27 4.42 4.47
0.8 of the way from Γ to V_2: -0.52 -0.50 -0.39 -0.29 -0.26 -0.23 -0.03 -0.01 3.91 3.93 4.05 4.13 4.24 4.27 4.44 4.46
The density of states per eV and atom, smeared by 0.1 eV, against the energy in eV from the valence top. An orbital's share counts only what lies in the atoms' spheres. Energies with no states are left out. Columns: total, O p, S p, Cl p, Ca s, Ca d.
-8.0: 0.27 0.14 0.00 0.00 0.00 0.00
-7.8: 0.30 0.15 0.00 0.00 0.00 0.00
-7.6: 0.25 0.13 0.00 0.00 0.00 0.00
-7.4: 0.20 0.11 0.00 0.00 0.00 0.00
-7.2: 0.09 0.05 0.00 0.00 0.00 0.00
-7.0: 0.13 0.07 0.00 0.00 0.00 0.00
-6.8: 0.17 0.10 0.00 0.00 0.00 0.00
-6.6: 0.29 0.17 0.00 0.00 0.00 0.00
-6.4: 0.21 0.12 0.00 0.00 0.00 0.00
-6.2: 0.28 0.16 0.00 0.00 0.00 0.00
-6.0: 0.30 0.18 0.00 0.00 0.00 0.00
-5.8: 0.35 0.22 0.00 0.00 0.00 0.00
-5.6: 0.35 0.22 0.00 0.00 0.00 0.00
-5.4: 0.27 0.17 0.00 0.00 0.00 0.00
-5.2: 0.17 0.11 0.00 0.00 0.00 0.00
-5.0: 0.23 0.15 0.00 0.00 0.00 0.00
-4.8: 0.27 0.16 0.00 0.00 0.00 0.00
-4.6: 0.35 0.19 0.01 0.01 0.00 0.00
-4.4: 0.53 0.18 0.01 0.07 0.01 0.00
-4.2: 0.48 0.19 0.01 0.05 0.01 0.00
-4.0: 0.71 0.20 0.01 0.12 0.01 0.01
-3.8: 0.75 0.13 0.02 0.16 0.01 0.01
-3.6: 0.84 0.11 0.02 0.20 0.01 0.01
-3.4: 0.76 0.04 0.02 0.21 0.01 0.01
-3.2: 0.71 0.02 0.03 0.21 0.01 0.01
-3.0: 0.75 0.02 0.03 0.22 0.01 0.01
-2.8: 0.82 0.02 0.05 0.22 0.01 0.01
-2.6: 1.01 0.03 0.08 0.25 0.01 0.02
-2.4: 1.02 0.03 0.09 0.23 0.01 0.02
-2.2: 0.84 0.03 0.10 0.14 0.01 0.01
-2.0: 0.65 0.03 0.10 0.07 0.01 0.01
-1.8: 0.48 0.02 0.09 0.03 0.01 0.01
-1.6: 0.41 0.02 0.08 0.02 0.00 0.01
-1.4: 0.40 0.01 0.08 0.01 0.00 0.01
-1.2: 0.26 0.01 0.06 0.00 0.00 0.01
-1.0: 0.35 0.01 0.08 0.00 0.00 0.01
-0.8: 0.43 0.01 0.10 0.00 0.00 0.01
-0.6: 0.31 0.01 0.08 0.00 0.00 0.01
-0.4: 0.24 0.00 0.06 0.00 0.00 0.01
-0.2: 0.25 0.00 0.07 0.00 0.00 0.01
0.0: 0.20 0.00 0.05 0.00 0.00 0.00
0.2: 0.01 0.00 0.00 0.00 0.00 0.00
3.6: 0.02 0.00 0.00 0.00 0.00 0.00
3.8: 0.03 0.00 0.00 0.00 0.00 0.01
4.0: 0.27 0.01 0.00 0.00 0.00 0.07
4.2: 0.42 0.01 0.01 0.00 0.00 0.12
4.4: 0.46 0.01 0.00 0.01 0.01 0.14
4.6: 0.56 0.01 0.00 0.01 0.01 0.20
4.8: 0.75 0.01 0.01 0.01 0.01 0.30
5.0: 0.90 0.01 0.01 0.01 0.01 0.37
5.2: 0.83 0.01 0.01 0.01 0.01 0.34
5.4: 0.82 0.01 0.01 0.01 0.01 0.34
5.6: 0.86 0.01 0.01 0.01 0.01 0.37
5.8: 0.82 0.01 0.01 0.01 0.01 0.36
6.0: 1.01 0.02 0.01 0.01 0.02 0.46
6.2: 1.10 0.02 0.01 0.01 0.02 0.53
6.4: 1.11 0.02 0.01 0.02 0.02 0.55
6.6: 1.02 0.02 0.01 0.02 0.02 0.50
6.8: 0.84 0.02 0.01 0.01 0.03 0.36
7.0: 0.72 0.02 0.01 0.01 0.03 0.27
7.2: 0.64 0.02 0.01 0.01 0.02 0.22
7.4: 0.64 0.02 0.02 0.01 0.03 0.18
7.6: 0.63 0.02 0.02 0.01 0.03 0.16
7.8: 0.61 0.02 0.02 0.01 0.04 0.13
8.0: 0.68 0.02 0.02 0.02 0.05 0.12
8.2: 0.64 0.02 0.02 0.01 0.05 0.11
8.4: 0.57 0.02 0.02 0.01 0.04 0.09
8.6: 0.65 0.02 0.02 0.02 0.05 0.09
8.8: 0.67 0.02 0.02 0.02 0.05 0.09
9.0: 0.68 0.02 0.02 0.01 0.04 0.09
9.2: 0.71 0.02 0.02 0.02 0.04 0.09
9.4: 0.72 0.03 0.02 0.02 0.04 0.08
9.6: 0.66 0.02 0.02 0.01 0.03 0.08
9.8: 0.63 0.02 0.01 0.01 0.02 0.07

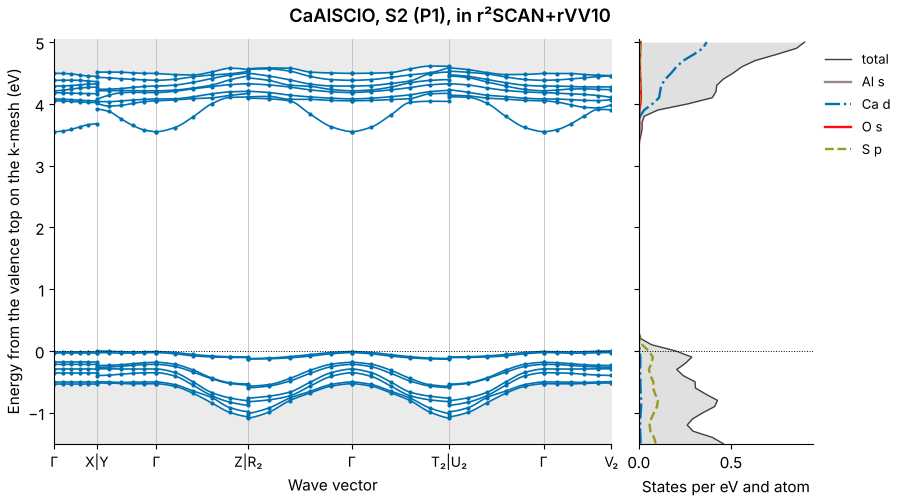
Bands and density of states of S2, in its cell of 60 atoms. The gap is 3.55 eV and indirect. The valence top lies at k = (0.00, 0.50, 0.00) in the calculated cell's axes with most weight on S p, and the conduction bottom at Γ with most on O s. Dots are calculated levels and lines join them in order of energy; only 16 bands round the valence top were kept, and any others lie in the grey areas.

S241, an ordered state, has 20 atoms in the cell that was calculated.
Relaxed:
P21/c; a 8.759, b 5.166, c 9.390, α 90.0, β 93.1, γ 90.0
Ca 4e 0.302 0.901 0.114
Al 4e 0.995 0.939 0.654
S 4e 0.813 0.900 0.474
Cl 4e 0.409 0.890 0.844
O 4e 0.067 0.641 0.713
Ca has 6 S/Cl/O at 2.32–2.89 Å; Al has 4 S/O at 1.73–2.28 Å.
By those neighbours, the Ca polyhedra share corners and edges with one another and form sheets; the Al polyhedra share corners and edges with one another and form sheets. All the bonds between cations and anions together form a three-dimensional network.
Volume 21.21 Å³/atom. Energy +17.7 meV/atom above DFT's lowest, where the learned potential had +12.9 above its own lowest of these.
On the final k-mesh, 5×3×3, the largest force is 0.007 eV/Å.
The gap is 4.83 eV, and direct.
The valence top lies at Γ, and is 47% S p, 36% O p, 10% Cl p and 5% Ca d. Its inverse masses along x, y and z are 0.22, 0.58 and 0.14 per electron mass.
The conduction bottom lies at Γ, and is 30% Ca s, 18% S s, 14% O s, 13% Al s and 11% Ca d. Its inverse masses along x, y and z are 1.87, 2.28 and 2.68 per electron mass.
The relaxation and the bands in r²SCAN+rVV10 took 672 s on 16 CPU cores (AMD EPYC).
In our DFT code, on that code's own k-mesh, r²SCAN without rVV10 gives a gap of 4.93 eV and the hybrid with 31.3% exact exchange 7.06 eV. That share is 1/ε∞, with ε∞ = 3.19 from r²SCAN's linear response for S2, since this one's own ε∞ wasn't calculated. Adding the shift gives 6.96 eV.

S3, an ordered state, has 60 atoms in the cell that was calculated.
Its relaxation, from the learned potential's structure, with the volume in Å³/atom, the pressure in GPa, the largest force in eV/Å and the energy in meV/atom above the last step's:
20.916 +0.21 0.090 +0.19
20.536 +0.87 0.078 +0.72
20.849 +0.03 0.036 0.00
Relaxed:
P1; a 7.366, b 11.381, c 16.139, α 71.1, β 85.4, γ 77.8
Ca 0.765 0.824 0.739
Ca 0.995 0.766 0.257
Ca 0.960 0.459 0.506
Ca 0.803 0.122 0.492
Ca 0.234 0.981 0.683
Ca 0.798 0.126 0.236
Ca 0.657 0.182 0.740
Ca 0.361 0.007 0.292
Ca 0.401 0.581 0.703
Ca 0.111 0.405 0.260
Ca 0.966 0.465 0.763
Ca 0.527 0.599 0.317
Al 0.995 0.848 0.944
Al 0.042 0.032 0.045
Al 0.049 0.575 0.943
Al 0.990 0.304 0.046
Al 0.330 0.185 0.940
Al 0.369 0.352 0.055
Al 0.382 0.907 0.946
Al 0.328 0.634 0.049
Al 0.664 0.508 0.952
Al 0.715 0.688 0.057
Al 0.706 0.235 0.953
Al 0.662 0.962 0.055
S 0.805 0.631 0.191
S 0.950 0.960 0.807
S 0.660 0.943 0.193
S 0.108 0.650 0.804
S 0.129 0.984 0.179
S 0.349 0.317 0.809
S 0.888 0.350 0.161
S 0.473 0.966 0.811
S 0.418 0.267 0.195
S 0.633 0.605 0.814
S 0.288 0.622 0.186
S 0.877 0.244 0.839
Cl 0.270 0.767 0.374
Cl 0.774 0.378 0.397
Cl 0.626 0.032 0.393
Cl 0.991 0.203 0.602
Cl 0.778 0.681 0.403
Cl 0.988 0.900 0.595
Cl 0.259 0.435 0.401
Cl 0.689 0.452 0.634
Cl 0.071 0.129 0.364
Cl 0.511 0.144 0.600
Cl 0.137 0.550 0.605
Cl 0.493 0.818 0.622
O 0.229 0.273 0.014
O 0.236 0.791 0.977
O 0.910 0.701 0.980
O 0.891 0.182 0.032
O 0.572 0.605 0.020
O 0.562 0.118 0.985
O 0.240 0.041 0.973
O 0.244 0.518 0.017
O 0.903 0.938 0.018
O 0.911 0.457 0.965
O 0.574 0.365 0.987
O 0.574 0.849 0.022
Ca has 6 or 7 S/Cl at 2.61–3.18 Å (uncounted ones from 3.19, among them O); Al has 4 S/O at 1.78–2.18 Å.
By those neighbours, the Ca polyhedra share corners, edges and faces with one another and form sheets; the Al polyhedra share corners with one another and form sheets. All the bonds between cations and anions together form a three-dimensional network.

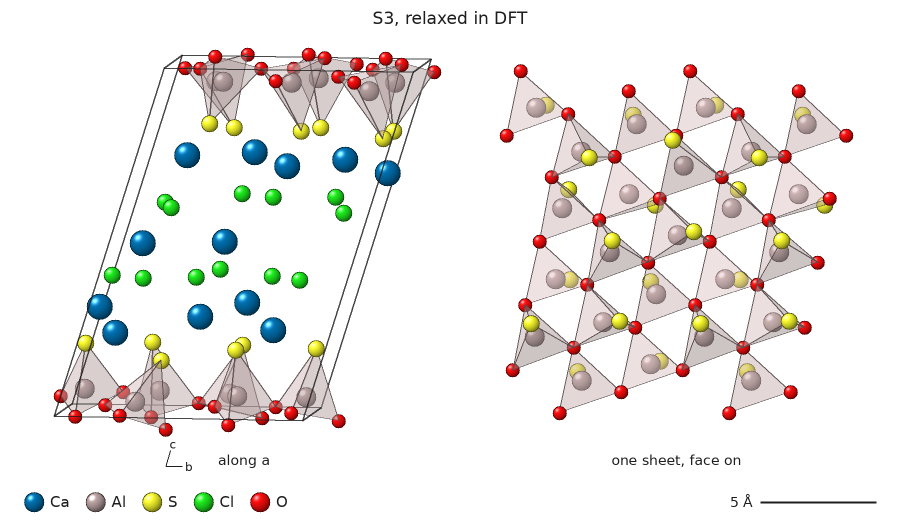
S3, relaxed in DFT, seen along a (left) and as one sheet, face on (right), with its conventional cell outlined. Polyhedra are drawn round Al, and the bonds of Ca are left out.

Volume 20.85 Å³/atom. Energy +2.2 meV/atom above DFT's lowest, where the learned potential had +2.5 above its own lowest of these.
On the final k-mesh, 3×2×2, the largest force is 0.036 eV/Å.
The gap is 3.50 eV, and direct.
The valence top lies at k = (0.000, 0.000, 0.000) in the calculated cell's axes, and is 84% S p, 6% Ca d and 3% O p. Its inverse masses along x, y and z are 0.37, 0.43 and 0.01 per electron mass.
The conduction bottom lies at k = (0.000, 0.000, 0.000) in the calculated cell's axes, and is 26% O s, 25% Al s, 17% Ca s, 12% S s and 6% Ca d. Its inverse masses along x, y and z are 2.39, 2.07 and 1.48 per electron mass.
The relaxation and the bands in r²SCAN+rVV10 took 2393 s on 60 CPU cores (Intel(R) Xeon(R) Processor).
In our DFT code, on that code's own k-mesh, r²SCAN without rVV10 gives a gap of 3.55 eV and the hybrid with 31.3% exact exchange 5.57 eV. That share is 1/ε∞, with ε∞ = 3.19 from r²SCAN's linear response for S2, since this one's own ε∞ wasn't calculated. Adding the shift gives 5.52 eV.
The density of states per eV and atom, smeared by 0.1 eV, against the energy in eV from the valence top. An orbital's share counts only what lies in the atoms' spheres. Energies with no states are left out. Columns: total, O p, S p, Cl p, Ca d.
-8.0: 0.28 0.15 0.00 0.00 0.00
-7.8: 0.31 0.16 0.00 0.00 0.00
-7.6: 0.27 0.14 0.00 0.00 0.00
-7.4: 0.17 0.09 0.00 0.00 0.00
-7.2: 0.09 0.05 0.00 0.00 0.00
-7.0: 0.12 0.07 0.00 0.00 0.00
-6.8: 0.19 0.11 0.00 0.00 0.00
-6.6: 0.30 0.17 0.00 0.00 0.00
-6.4: 0.19 0.11 0.00 0.00 0.00
-6.2: 0.31 0.18 0.00 0.00 0.00
-6.0: 0.29 0.17 0.00 0.00 0.00
-5.8: 0.37 0.23 0.00 0.00 0.00
-5.6: 0.36 0.23 0.00 0.00 0.00
-5.4: 0.24 0.16 0.00 0.00 0.00
-5.2: 0.15 0.10 0.00 0.00 0.00
-5.0: 0.23 0.15 0.00 0.00 0.00
-4.8: 0.28 0.17 0.00 0.00 0.00
-4.6: 0.35 0.19 0.01 0.01 0.00
-4.4: 0.56 0.20 0.01 0.07 0.00
-4.2: 0.49 0.19 0.01 0.06 0.00
-4.0: 0.69 0.18 0.01 0.12 0.01
-3.8: 0.74 0.14 0.02 0.16 0.01
-3.6: 0.80 0.09 0.02 0.20 0.01
-3.4: 0.76 0.03 0.02 0.22 0.01
-3.2: 0.71 0.02 0.03 0.20 0.01
-3.0: 0.74 0.02 0.03 0.21 0.01
-2.8: 0.80 0.02 0.05 0.22 0.01
-2.6: 1.07 0.03 0.08 0.25 0.02
-2.4: 0.98 0.03 0.09 0.22 0.01
-2.2: 0.77 0.03 0.09 0.14 0.01
-2.0: 0.70 0.03 0.11 0.07 0.01
-1.8: 0.50 0.02 0.09 0.03 0.01
-1.6: 0.41 0.02 0.08 0.02 0.01
-1.4: 0.36 0.01 0.08 0.01 0.01
-1.2: 0.32 0.01 0.07 0.01 0.01
-1.0: 0.44 0.01 0.10 0.00 0.01
-0.8: 0.40 0.01 0.10 0.00 0.01
-0.6: 0.27 0.00 0.07 0.00 0.01
-0.4: 0.22 0.00 0.06 0.00 0.01
-0.2: 0.24 0.00 0.06 0.00 0.01
0.0: 0.19 0.00 0.05 0.00 0.00
0.2: 0.01 0.00 0.00 0.00 0.00
3.4: 0.01 0.00 0.00 0.00 0.00
3.6: 0.02 0.00 0.00 0.00 0.00
3.8: 0.03 0.00 0.00 0.00 0.00
4.0: 0.22 0.00 0.00 0.00 0.06
4.2: 0.42 0.01 0.00 0.00 0.12
4.4: 0.50 0.01 0.00 0.01 0.16
4.6: 0.57 0.01 0.00 0.01 0.21
4.8: 0.75 0.01 0.01 0.01 0.30
5.0: 0.88 0.01 0.01 0.01 0.36
5.2: 0.87 0.01 0.01 0.01 0.35
5.4: 0.85 0.01 0.01 0.01 0.35
5.6: 0.86 0.01 0.01 0.01 0.37
5.8: 0.87 0.01 0.01 0.01 0.38
6.0: 1.01 0.02 0.01 0.01 0.46
6.2: 1.08 0.02 0.01 0.01 0.52
6.4: 1.07 0.02 0.01 0.01 0.53
6.6: 0.99 0.02 0.01 0.02 0.48
6.8: 0.80 0.02 0.01 0.01 0.35

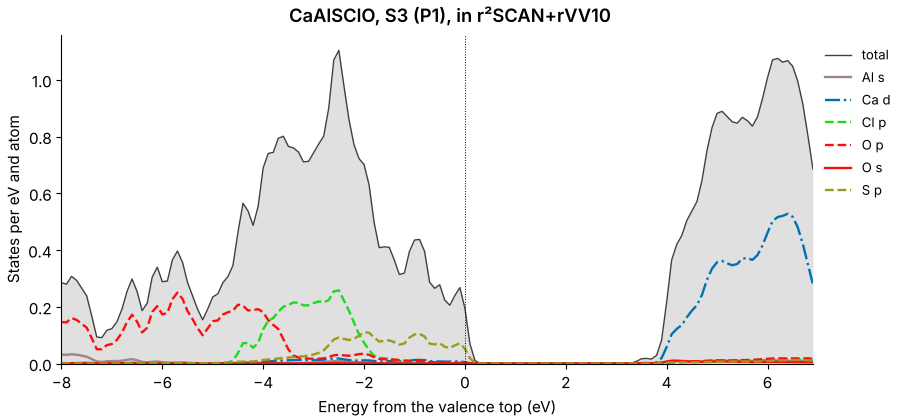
Density of states of S3, smeared by 0.1 eV. The gap on the k-mesh is 3.50 eV. The valence top has most weight on S p, and the conduction bottom on O s. No bands along a path were calculated for this cell of 60 atoms.

S302, an ordered state, has 20 atoms in the cell that was calculated.
Its relaxation, from the learned potential's structure, with the volume in Å³/atom, the pressure in GPa, the largest force in eV/Å and the energy in meV/atom above the last step's:
19.944 +0.22 0.119 +0.40
19.546 +1.06 0.119 +0.96
19.860 0.00 0.009 +0.01
19.853 +0.06 0.003 0.00
Relaxed:
P21/c; a 10.020, b 4.518, c 9.986, α 90.0, β 118.6, γ 90.0
Ca 4e 0.173 0.216 0.214
Al 4e 0.509 0.501 0.356
S 4e 0.666 0.199 0.086
Cl 4e 0.969 0.735 0.105
O 4e 0.402 0.239 0.215
Ca has 7 S/Cl/O at 2.29–2.99 Å; Al has 4 S/O at 1.74–2.28 Å.
By those neighbours, the Ca polyhedra share corners and edges with one another and form sheets; the Al polyhedra share corners and edges with one another and form sheets. All the bonds between cations and anions together form a three-dimensional network.

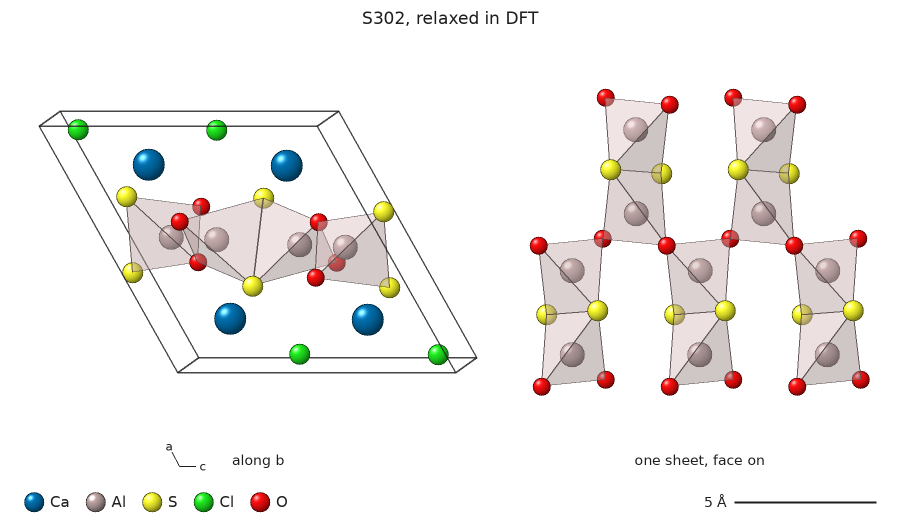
S302, relaxed in DFT, seen along b (left) and as one sheet, face on (right), with its conventional cell outlined. Polyhedra are drawn round Al, and the bonds of Ca are left out.

Volume 19.85 Å³/atom. Energy +14.5 meV/atom above DFT's lowest, where the learned potential had +14.8 above its own lowest of these.
On the final k-mesh, 5×3×3, the largest force is 0.004 eV/Å.
The gap is 4.48 eV, and the smallest direct one 4.58 eV.
The valence top lies at 0.5 of the way from C_2 to Y_2, and is 73% S p, 9% Cl p, 8% O p and 7% Ca d. Its inverse masses along x, y and z are 0.27, 0.26 and 0.08 per electron mass.
The conduction bottom lies at Γ, and is 20% Al s, 19% O s, 18% Ca s, 16% S s and 13% Ca d. Its inverse masses along x, y and z are 1.67, 1.73 and 2.69 per electron mass.
The relaxation and the bands in r²SCAN+rVV10 took 1405 s on 16 CPU cores (Intel(R) Xeon(R) Processor @ 2.80GHz).
In our DFT code, on that code's own k-mesh, r²SCAN without rVV10 gives a gap of 4.55 eV and the hybrid with 31.3% exact exchange 6.66 eV. That share is 1/ε∞, with ε∞ = 3.19 from r²SCAN's linear response for S2, since this one's own ε∞ wasn't calculated. Adding the shift gives 6.58 eV.
The bands nearest the valence top, in eV from it:
Γ: -0.92 -0.80 -0.55 -0.47 -0.33 -0.14 -0.12 -0.10 4.49 4.84 5.51 5.66 5.77 5.79 5.80 5.84
Z: -0.89 -0.89 -0.65 -0.65 -0.47 -0.47 -0.07 -0.07 5.35 5.35 5.74 5.74 6.21 6.21 6.45 6.45
D: -0.95 -0.95 -0.64 -0.64 -0.51 -0.51 -0.04 -0.04 5.41 5.41 5.53 5.53 6.48 6.48 6.48 6.49
B: -1.03 -1.03 -0.53 -0.53 -0.30 -0.30 -0.11 -0.11 5.34 5.34 5.37 5.37 6.04 6.04 6.06 6.06
A: -0.92 -0.92 -0.49 -0.49 -0.21 -0.21 -0.14 -0.14 5.21 5.21 5.43 5.43 5.83 5.83 6.00 6.00
E: -0.88 -0.88 -0.71 -0.71 -0.44 -0.44 -0.10 -0.10 5.54 5.54 5.71 5.71 6.33 6.33 6.41 6.41
C_2: -0.93 -0.93 -0.59 -0.59 -0.49 -0.49 -0.04 -0.04 5.40 5.40 5.59 5.59 6.40 6.40 6.54 6.54
Y_2: -0.82 -0.80 -0.61 -0.42 -0.40 -0.29 -0.20 -0.03 4.71 5.22 5.33 5.74 5.76 5.78 5.93 6.03
0.5 of the way from Γ to Z: -0.94 -0.86 -0.73 -0.62 -0.39 -0.35 -0.11 -0.01 5.04 5.15 5.40 5.77 5.97 6.08 6.12 6.29
0.5 of the way from Z to D: -0.92 -0.92 -0.64 -0.64 -0.50 -0.50 -0.05 -0.05 5.37 5.37 5.64 5.64 6.27 6.27 6.54 6.54
0.5 of the way from D to B: -0.95 -0.95 -0.56 -0.56 -0.46 -0.46 -0.02 -0.02 5.33 5.33 5.64 5.64 6.05 6.05 6.28 6.28
0.5 of the way from B to Γ: -0.96 -0.96 -0.53 -0.51 -0.34 -0.21 -0.12 -0.10 4.79 5.00 5.48 5.65 5.79 5.86 5.93 5.94
0.5 of the way from Γ to A: -0.91 -0.91 -0.54 -0.47 -0.29 -0.15 -0.14 -0.12 4.79 4.96 5.42 5.70 5.78 5.80 5.91 5.91
0.5 of the way from A to E: -0.90 -0.90 -0.61 -0.61 -0.37 -0.37 -0.03 -0.03 5.44 5.44 5.51 5.51 6.11 6.11 6.25 6.25
0.5 of the way from E to Z: -0.89 -0.89 -0.68 -0.68 -0.46 -0.46 -0.08 -0.08 5.42 5.42 5.76 5.76 6.26 6.26 6.44 6.44
0.5 of the way from Z to C_2: -0.92 -0.92 -0.62 -0.62 -0.48 -0.48 -0.05 -0.05 5.38 5.38 5.67 5.67 6.28 6.28 6.47 6.47
0.5 of the way from C_2 to Y_2: -0.96 -0.94 -0.65 -0.61 -0.59 -0.29 -0.03 0.01 5.02 5.40 5.60 5.72 6.04 6.20 6.24 6.30
0.5 of the way from Y_2 to Γ: -0.85 -0.78 -0.56 -0.44 -0.36 -0.23 -0.18 -0.06 4.61 4.98 5.40 5.71 5.72 5.85 5.89 5.93
The density of states per eV and atom, smeared by 0.1 eV, against the energy in eV from the valence top. An orbital's share counts only what lies in the atoms' spheres. Energies with no states are left out. Columns: total, O p, Al s, S p, Cl p, Ca d.
-5.4: 0.06 0.03 0.01 0.00 0.00 0.00
-5.2: 0.36 0.16 0.06 0.01 0.00 0.00
-5.0: 0.41 0.18 0.06 0.01 0.00 0.00
-4.8: 0.29 0.13 0.03 0.01 0.00 0.00
-4.6: 0.24 0.10 0.02 0.01 0.00 0.00
-4.4: 0.09 0.04 0.01 0.00 0.00 0.00
-4.2: 0.30 0.13 0.02 0.01 0.00 0.00
-4.0: 0.08 0.03 0.00 0.00 0.00 0.00
-3.8: 0.42 0.12 0.00 0.01 0.04 0.00
-3.6: 0.74 0.15 0.01 0.03 0.09 0.01
-3.4: 0.87 0.16 0.01 0.03 0.14 0.01
-3.2: 0.92 0.24 0.01 0.02 0.12 0.01
-3.0: 1.03 0.29 0.00 0.03 0.14 0.01
-2.8: 1.06 0.21 0.00 0.03 0.20 0.01
-2.6: 0.97 0.16 0.00 0.03 0.20 0.01
-2.4: 0.84 0.16 0.00 0.03 0.16 0.01
-2.2: 0.85 0.12 0.00 0.03 0.20 0.01
-2.0: 0.73 0.09 0.00 0.03 0.18 0.01
-1.8: 0.87 0.18 0.00 0.05 0.16 0.01
-1.6: 0.85 0.19 0.00 0.05 0.14 0.01
-1.4: 1.08 0.21 0.00 0.06 0.22 0.01
-1.2: 0.75 0.16 0.00 0.05 0.13 0.01
-1.0: 0.74 0.20 0.00 0.10 0.03 0.01
-0.8: 0.58 0.14 0.00 0.09 0.02 0.01
-0.6: 0.92 0.13 0.00 0.18 0.02 0.01
-0.4: 0.72 0.07 0.00 0.15 0.03 0.01
-0.2: 0.53 0.03 0.00 0.12 0.02 0.01
0.0: 0.66 0.02 0.00 0.16 0.02 0.01
0.2: 0.04 0.00 0.00 0.01 0.00 0.00
4.4: 0.01 0.00 0.00 0.00 0.00 0.00
4.6: 0.02 0.00 0.00 0.00 0.00 0.00
4.8: 0.05 0.00 0.00 0.00 0.00 0.01
5.0: 0.17 0.01 0.00 0.00 0.00 0.03
5.2: 0.35 0.01 0.00 0.00 0.00 0.09
5.4: 0.59 0.02 0.01 0.00 0.01 0.18
5.6: 0.55 0.01 0.01 0.00 0.01 0.18
5.8: 0.54 0.01 0.01 0.00 0.00 0.17
6.0: 0.59 0.01 0.01 0.01 0.00 0.21
6.2: 0.87 0.01 0.01 0.01 0.01 0.35
6.4: 1.00 0.01 0.02 0.01 0.01 0.44
6.6: 1.19 0.02 0.02 0.01 0.01 0.55
6.8: 1.20 0.02 0.01 0.01 0.01 0.60
7.0: 1.13 0.02 0.01 0.01 0.01 0.61
7.2: 1.00 0.02 0.01 0.01 0.02 0.53
7.4: 1.06 0.02 0.01 0.01 0.02 0.55
7.6: 0.79 0.01 0.01 0.01 0.01 0.36
7.8: 0.87 0.02 0.02 0.02 0.02 0.31

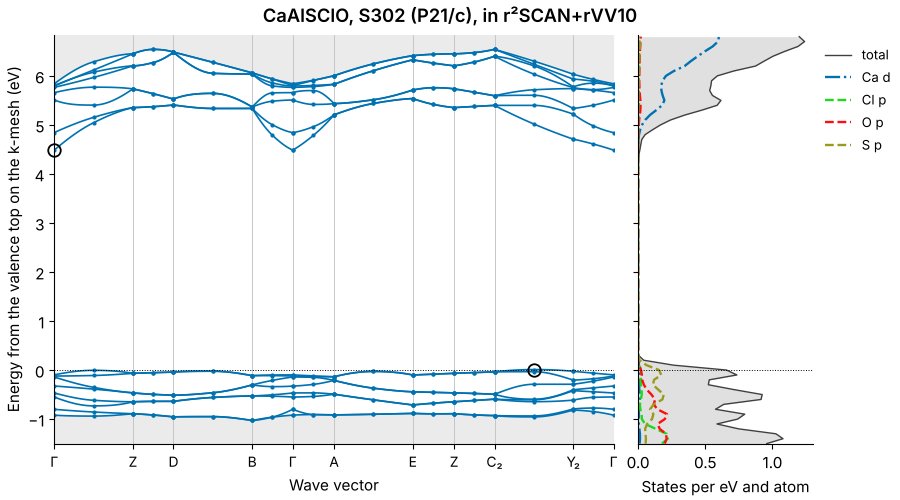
Bands and density of states of S302, in its cell of 20 atoms. The gap is 4.48 eV and indirect. The valence top lies between C₂ and Y₂ with most weight on S p, and the conduction bottom at Γ with most on Al s. Dots are calculated levels and lines join them in order of energy; only 16 bands round the valence top were kept, and any others lie in the grey areas. Rings mark the band edges.

S4, an ordered state, has 60 atoms in the cell that was calculated.
Its relaxation, from the learned potential's structure, with the volume in Å³/atom, the pressure in GPa, the largest force in eV/Å and the energy in meV/atom above the last step's:
21.171 +0.22 0.070 +0.14
21.597 -0.62 0.096 +1.35
21.155 +0.04 0.027 0.00
Relaxed:
P1; a 7.361, b 11.560, c 15.727, α 92.7, β 101.3, γ 103.6
Ca 0.889 0.667 0.312
Ca 0.718 0.263 0.735
Ca 0.409 0.760 0.497
Ca 0.736 0.329 0.483
Ca 0.621 0.181 0.241
Ca 0.860 0.598 0.731
Ca 0.105 0.156 0.251
Ca 0.260 0.423 0.668
Ca 0.291 0.498 0.248
Ca 0.528 0.915 0.737
Ca 0.434 0.835 0.246
Ca 0.045 0.940 0.729
Al 0.647 0.921 0.047
Al 0.545 0.132 0.933
Al 0.595 0.645 0.044
Al 0.598 0.409 0.937
Al 0.305 0.253 0.035
Al 0.212 0.467 0.936
Al 0.266 0.982 0.040
Al 0.265 0.740 0.938
Al 0.980 0.586 0.044
Al 0.884 0.799 0.943
Al 0.927 0.313 0.042
Al 0.924 0.070 0.941
S 0.892 0.098 0.806
S 0.748 0.986 0.183
S 0.063 0.438 0.802
S 0.571 0.652 0.178
S 0.582 0.446 0.803
S 0.392 0.317 0.170
S 0.757 0.780 0.807
S 0.263 0.001 0.176
S 0.231 0.768 0.802
S 0.088 0.661 0.178
S 0.407 0.110 0.796
S 0.919 0.330 0.178
Cl 0.220 0.874 0.600
Cl 0.669 0.793 0.390
Cl 0.943 0.232 0.612
Cl 0.637 0.482 0.366
Cl 0.476 0.294 0.590
Cl 0.431 0.172 0.375
Cl 0.976 0.532 0.585
Cl 0.205 0.858 0.368
Cl 0.512 0.606 0.612
Cl 0.171 0.556 0.395
Cl 0.716 0.919 0.604
Cl 0.925 0.216 0.380
O 0.368 0.371 0.967
O 0.389 0.874 0.011
O 0.714 0.788 0.012
O 0.695 0.283 0.968
O 0.039 0.702 0.973
O 0.048 0.207 0.006
O 0.377 0.122 0.003
O 0.363 0.616 0.971
O 0.698 0.035 0.973
O 0.723 0.541 0.011
O 0.048 0.454 0.009
O 0.029 0.950 0.975
Ca has 6 S/Cl at 2.67–2.99 Å; Al has 4 S/O at 1.79–2.17 Å.
By those neighbours, the Ca polyhedra share corners, edges and faces with one another and form sheets; the Al polyhedra share corners with one another and form sheets. All the bonds between cations and anions together form a three-dimensional network.

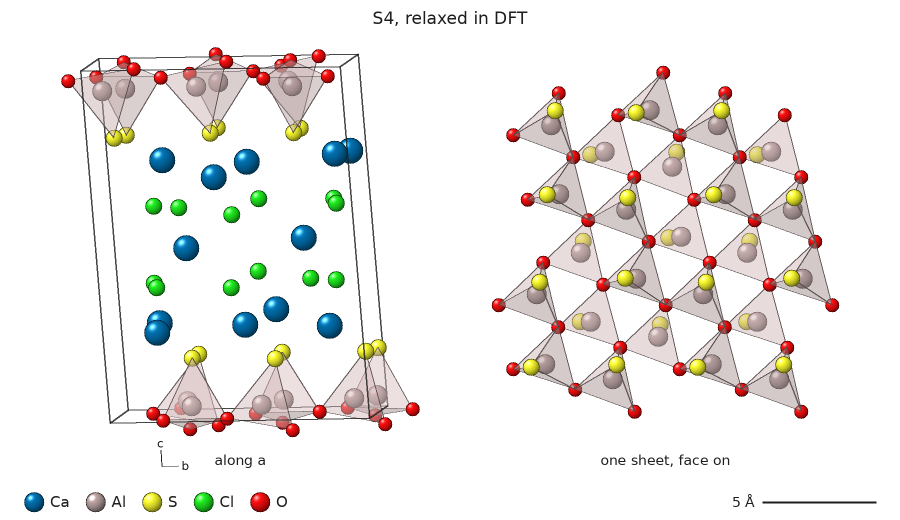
S4, relaxed in DFT, seen along a (left) and as one sheet, face on (right), with its conventional cell outlined. Polyhedra are drawn round Al, and the bonds of Ca are left out.

Volume 21.16 Å³/atom. Energy +2.6 meV/atom above DFT's lowest, where the learned potential had +2.5 above its own lowest of these.
On the final k-mesh, 4×2×2, the largest force is 0.027 eV/Å.
The gap is 3.43 eV, and the smallest direct one 3.51 eV.
The valence top lies at k = (0.000, 0.500, 0.500) in the calculated cell's axes, and is 88% S p and 5% Ca d. Its inverse masses along x, y and z are 1.85, 0.73 and 0.03 per electron mass.
The conduction bottom lies at k = (0.000, 0.000, 0.000) in the calculated cell's axes, and is 26% O s, 22% Al s, 16% Ca d, 14% Ca s and 10% S s. Its inverse masses along x, y and z are 2.66, 1.79 and 0.79 per electron mass.
The relaxation and the bands in r²SCAN+rVV10 took 2438 s on 60 CPU cores (Intel(R) Xeon(R) Processor).
In our DFT code, on that code's own k-mesh, r²SCAN without rVV10 gives a gap of 3.49 eV and the hybrid with 31.3% exact exchange 5.52 eV. That share is 1/ε∞, with ε∞ = 3.19 from r²SCAN's linear response for S2, since this one's own ε∞ wasn't calculated. Adding the shift gives 5.46 eV.
The density of states per eV and atom, smeared by 0.1 eV, against the energy in eV from the valence top. An orbital's share counts only what lies in the atoms' spheres. Energies with no states are left out. Columns: total, O p, S p, Cl p, Ca d.
-8.0: 0.30 0.16 0.00 0.00 0.00
-7.8: 0.33 0.17 0.00 0.00 0.00
-7.6: 0.21 0.11 0.00 0.00 0.00
-7.4: 0.14 0.08 0.00 0.00 0.00
-7.2: 0.10 0.06 0.00 0.00 0.00
-7.0: 0.18 0.10 0.00 0.00 0.00
-6.8: 0.16 0.09 0.00 0.00 0.00
-6.6: 0.28 0.16 0.00 0.00 0.00
-6.4: 0.17 0.10 0.00 0.00 0.00
-6.2: 0.36 0.22 0.00 0.00 0.00
-6.0: 0.37 0.23 0.00 0.00 0.00
-5.8: 0.33 0.21 0.00 0.00 0.00
-5.6: 0.28 0.18 0.00 0.00 0.00
-5.4: 0.25 0.16 0.00 0.00 0.00
-5.2: 0.19 0.12 0.00 0.00 0.00
-5.0: 0.24 0.15 0.00 0.00 0.00
-4.8: 0.29 0.18 0.00 0.00 0.00
-4.6: 0.30 0.18 0.00 0.00 0.00
-4.4: 0.29 0.18 0.00 0.00 0.00
-4.2: 0.27 0.16 0.00 0.00 0.00
-4.0: 0.37 0.19 0.01 0.02 0.00
-3.8: 0.44 0.13 0.01 0.06 0.00
-3.6: 0.62 0.07 0.02 0.14 0.01
-3.4: 0.76 0.03 0.03 0.19 0.01
-3.2: 0.85 0.02 0.04 0.22 0.01
-3.0: 0.82 0.02 0.05 0.20 0.01
-2.8: 0.67 0.02 0.05 0.15 0.01
-2.6: 0.75 0.02 0.06 0.17 0.01
-2.4: 0.97 0.03 0.08 0.22 0.02
-2.2: 1.04 0.03 0.09 0.23 0.02
-2.0: 1.06 0.03 0.11 0.21 0.02
-1.8: 1.07 0.03 0.11 0.22 0.02
-1.6: 0.81 0.02 0.09 0.16 0.01
-1.4: 0.36 0.01 0.07 0.03 0.01
-1.2: 0.26 0.01 0.06 0.01 0.01
-1.0: 0.32 0.01 0.07 0.01 0.01
-0.8: 0.33 0.00 0.08 0.00 0.01
-0.6: 0.41 0.00 0.11 0.00 0.01
-0.4: 0.36 0.00 0.10 0.00 0.01
-0.2: 0.23 0.00 0.06 0.00 0.01
0.0: 0.06 0.00 0.02 0.00 0.00
3.4: 0.01 0.00 0.00 0.00 0.00
3.6: 0.01 0.00 0.00 0.00 0.00
3.8: 0.09 0.00 0.00 0.00 0.02
4.0: 0.20 0.01 0.00 0.00 0.05
4.2: 0.34 0.01 0.00 0.00 0.09
4.4: 0.45 0.01 0.01 0.00 0.13
4.6: 0.52 0.01 0.01 0.01 0.16
4.8: 0.49 0.01 0.01 0.01 0.16
5.0: 0.56 0.01 0.00 0.01 0.21
5.2: 0.76 0.01 0.00 0.01 0.30
5.4: 0.85 0.01 0.01 0.01 0.34
5.6: 0.82 0.01 0.01 0.01 0.33
5.8: 0.89 0.01 0.01 0.01 0.38
6.0: 0.97 0.02 0.01 0.01 0.43
6.2: 1.06 0.02 0.01 0.01 0.48
6.4: 1.06 0.02 0.01 0.01 0.49
6.6: 1.06 0.02 0.01 0.01 0.51
6.8: 1.01 0.02 0.01 0.01 0.48
7.0: 0.81 0.02 0.01 0.01 0.36

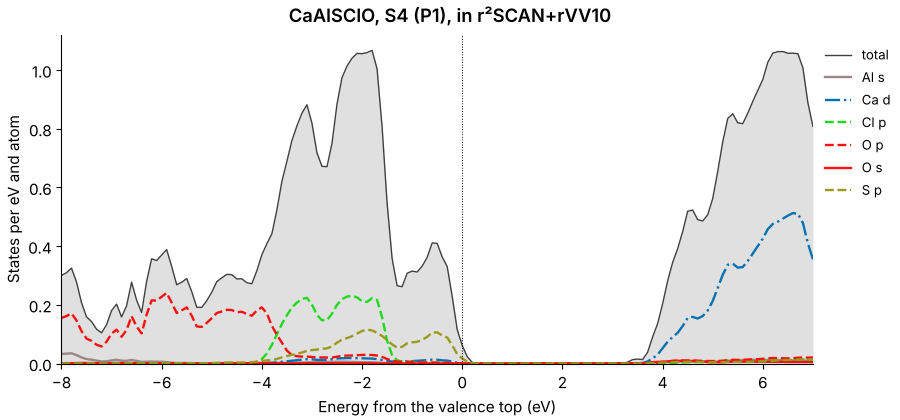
Density of states of S4, smeared by 0.1 eV. The gap on the k-mesh is 3.43 eV. The valence top has most weight on S p, and the conduction bottom on O s. No bands along a path were calculated for this cell of 60 atoms.

S5, an ordered state, has 60 atoms in the cell that was calculated.
Its relaxation, from the learned potential's structure, with the volume in Å³/atom, the pressure in GPa, the largest force in eV/Å and the energy in meV/atom above the last step's:
20.799 +0.21 0.090 +0.23
20.443 +0.83 0.097 +0.62
20.721 +0.02 0.020 0.00
Relaxed:
P1; a 7.403, b 11.361, c 16.098, α 70.1, β 86.1, γ 77.5
Ca 0.736 0.841 0.724
Ca 0.990 0.766 0.257
Ca 0.938 0.445 0.513
Ca 0.822 0.113 0.487
Ca 0.210 0.931 0.693
Ca 0.794 0.132 0.234
Ca 0.607 0.181 0.725
Ca 0.369 0.001 0.289
Ca 0.433 0.536 0.714
Ca 0.101 0.405 0.257
Ca 0.967 0.482 0.778
Ca 0.519 0.590 0.322
Al 0.995 0.846 0.940
Al 0.051 0.028 0.040
Al 0.059 0.578 0.940
Al 0.006 0.300 0.035
Al 0.337 0.179 0.939
Al 0.383 0.349 0.054
Al 0.386 0.900 0.943
Al 0.335 0.629 0.049
Al 0.673 0.508 0.952
Al 0.723 0.683 0.057
Al 0.708 0.243 0.939
Al 0.671 0.961 0.048
S 0.798 0.628 0.194
S 0.920 0.971 0.807
S 0.659 0.951 0.184
S 0.127 0.664 0.801
S 0.115 0.995 0.176
S 0.293 0.302 0.803
S 0.891 0.354 0.145
S 0.445 0.965 0.804
S 0.421 0.269 0.196
S 0.622 0.624 0.815
S 0.282 0.624 0.184
S 0.760 0.314 0.800
Cl 0.267 0.766 0.371
Cl 0.775 0.368 0.389
Cl 0.641 0.019 0.390
Cl 0.008 0.184 0.599
Cl 0.772 0.675 0.401
Cl 0.980 0.879 0.588
Cl 0.592 0.428 0.589
Cl 0.091 0.547 0.613
Cl 0.078 0.128 0.356
Cl 0.537 0.093 0.596
Cl 0.236 0.438 0.402
Cl 0.476 0.788 0.617
O 0.247 0.267 0.012
O 0.238 0.787 0.973
O 0.916 0.696 0.981
O 0.919 0.189 0.001
O 0.578 0.600 0.022
O 0.576 0.119 0.973
O 0.253 0.032 0.974
O 0.254 0.514 0.015
O 0.912 0.933 0.016
O 0.927 0.457 0.950
O 0.586 0.362 0.985
O 0.584 0.846 0.016
Ca has 6 or 7 S/Cl/O at 2.62–3.20 Å; Al has 4 S/O at 1.78–2.18 Å.
By those neighbours, the Ca polyhedra share corners, edges and faces with one another and form sheets; the Al polyhedra share corners with one another and form sheets. All the bonds between cations and anions together form a three-dimensional network.

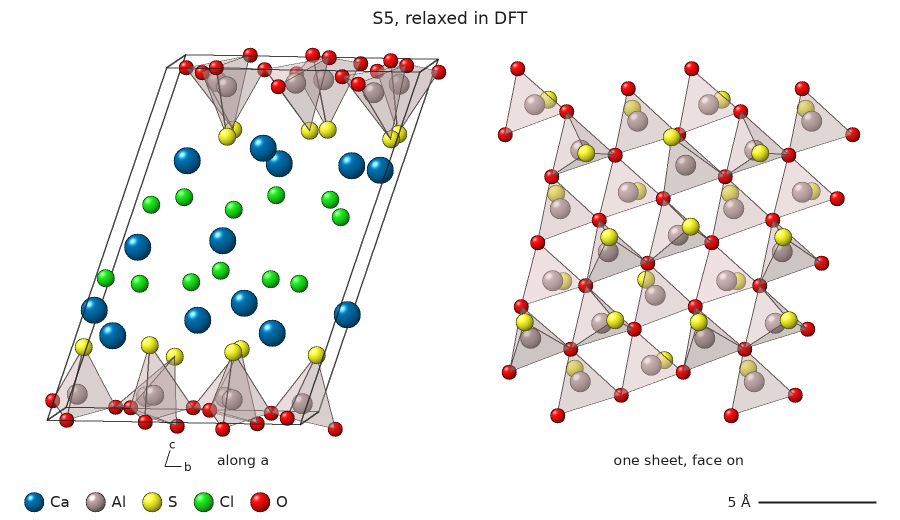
S5, relaxed in DFT, seen along a (left) and as one sheet, face on (right), with its conventional cell outlined. Polyhedra are drawn round Al, and the bonds of Ca are left out.

Volume 20.72 Å³/atom. Energy +2.4 meV/atom above DFT's lowest, where the learned potential had +2.8 above its own lowest of these.
On the final k-mesh, 3×3×2, the largest force is 0.019 eV/Å.
The gap is 3.47 eV, and the smallest direct one 3.53 eV.
The valence top lies at k = (0.000, 0.333, 0.500) in the calculated cell's axes, and is 89% S p and 6% Ca d. Its inverse masses along x, y and z are 1.62, 0.33 and 0.01 per electron mass.
The conduction bottom lies at k = (0.000, 0.000, 0.000) in the calculated cell's axes, and is 28% O s, 24% Al s, 16% Ca s, 12% S s and 6% Ca d. Its inverse masses along x, y and z are 2.27, 2.13 and 1.42 per electron mass.
The relaxation and the bands in r²SCAN+rVV10 took 2712 s on 60 CPU cores (AMD EPYC).
In our DFT code, on that code's own k-mesh, r²SCAN without rVV10 gives a gap of 3.50 eV and the hybrid with 31.3% exact exchange 5.50 eV. That share is 1/ε∞, with ε∞ = 3.19 from r²SCAN's linear response for S2, since this one's own ε∞ wasn't calculated. Adding the shift gives 5.48 eV.
The density of states per eV and atom, smeared by 0.1 eV, against the energy in eV from the valence top. An orbital's share counts only what lies in the atoms' spheres. Energies with no states are left out. Columns: total, O p, S p, Cl p, Ca d.
-8.0: 0.29 0.15 0.00 0.00 0.00
-7.8: 0.29 0.15 0.00 0.00 0.00
-7.6: 0.24 0.13 0.00 0.00 0.00
-7.4: 0.08 0.04 0.00 0.00 0.00
-7.2: 0.15 0.08 0.00 0.00 0.00
-7.0: 0.12 0.07 0.00 0.00 0.00
-6.8: 0.23 0.13 0.00 0.00 0.00
-6.6: 0.24 0.14 0.00 0.00 0.00
-6.4: 0.28 0.17 0.00 0.00 0.00
-6.2: 0.27 0.16 0.00 0.00 0.00
-6.0: 0.37 0.23 0.00 0.00 0.00
-5.8: 0.38 0.24 0.00 0.00 0.00
-5.6: 0.27 0.17 0.00 0.00 0.00
-5.4: 0.20 0.13 0.00 0.00 0.00
-5.2: 0.22 0.14 0.00 0.00 0.00
-5.0: 0.25 0.16 0.00 0.00 0.00
-4.8: 0.30 0.18 0.00 0.00 0.00
-4.6: 0.32 0.19 0.00 0.01 0.00
-4.4: 0.42 0.18 0.01 0.04 0.00
-4.2: 0.46 0.19 0.01 0.05 0.00
-4.0: 0.52 0.15 0.01 0.08 0.00
-3.8: 0.66 0.12 0.02 0.14 0.01
-3.6: 0.74 0.06 0.02 0.18 0.01
-3.4: 0.66 0.02 0.03 0.17 0.01
-3.2: 0.72 0.02 0.04 0.19 0.01
-3.0: 0.77 0.02 0.04 0.20 0.01
-2.8: 0.81 0.02 0.05 0.21 0.01
-2.6: 0.95 0.02 0.07 0.23 0.02
-2.4: 0.98 0.02 0.08 0.23 0.02
-2.2: 0.93 0.03 0.10 0.19 0.02
-2.0: 0.90 0.03 0.11 0.15 0.01
-1.8: 0.72 0.03 0.11 0.09 0.01
-1.6: 0.49 0.02 0.08 0.05 0.01
-1.4: 0.29 0.01 0.05 0.02 0.01
-1.2: 0.31 0.01 0.07 0.01 0.01
-1.0: 0.39 0.01 0.09 0.00 0.01
-0.8: 0.45 0.01 0.11 0.00 0.01
-0.6: 0.27 0.00 0.07 0.00 0.01
-0.4: 0.26 0.00 0.07 0.00 0.01
-0.2: 0.26 0.00 0.07 0.00 0.01
0.0: 0.05 0.00 0.02 0.00 0.00
3.4: 0.01 0.00 0.00 0.00 0.00
3.6: 0.02 0.00 0.00 0.00 0.00
3.8: 0.07 0.00 0.00 0.00 0.01
4.0: 0.25 0.01 0.00 0.00 0.07
4.2: 0.41 0.01 0.01 0.00 0.12
4.4: 0.45 0.01 0.01 0.00 0.14
4.6: 0.51 0.01 0.00 0.01 0.18
4.8: 0.71 0.01 0.01 0.01 0.27
5.0: 0.81 0.01 0.01 0.01 0.31
5.2: 0.78 0.01 0.01 0.01 0.32
5.4: 0.89 0.01 0.01 0.01 0.38
5.6: 0.94 0.01 0.01 0.01 0.41
5.8: 0.91 0.01 0.01 0.01 0.40
6.0: 0.96 0.02 0.01 0.01 0.44
6.2: 1.06 0.02 0.01 0.01 0.50
6.4: 1.03 0.02 0.01 0.01 0.49
6.6: 0.94 0.02 0.01 0.02 0.45
6.8: 0.85 0.02 0.01 0.01 0.39

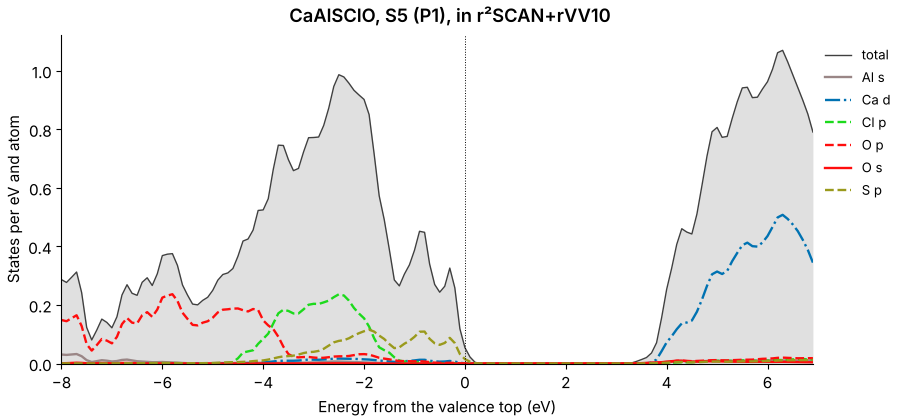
Density of states of S5, smeared by 0.1 eV. The gap on the k-mesh is 3.47 eV. The valence top has most weight on S p, and the conduction bottom on O s. No bands along a path were calculated for this cell of 60 atoms.

S6, an ordered state, has 60 atoms in the cell that was calculated.
Its relaxation, from the learned potential's structure, with the volume in Å³/atom, the pressure in GPa, the largest force in eV/Å and the energy in meV/atom above the last step's:
20.917 +0.23 0.070 +0.20
20.521 +0.91 0.071 +0.84
20.868 +0.03 0.023 0.00
Relaxed:
P1; a 7.371, b 11.334, c 15.593, α 79.9, β 84.6, γ 78.0
Ca 0.897 0.721 0.686
Ca 0.230 0.241 0.257
Ca 0.361 0.713 0.502
Ca 0.218 0.365 0.508
Ca 0.161 0.205 0.765
Ca 0.081 0.594 0.257
Ca 0.740 0.116 0.710
Ca 0.683 0.361 0.323
Ca 0.477 0.488 0.749
Ca 0.408 0.881 0.250
Ca 0.358 0.852 0.752
Ca 0.837 0.974 0.309
Al 0.020 0.899 0.950
Al 0.048 0.099 0.061
Al 0.072 0.624 0.944
Al 0.003 0.376 0.056
Al 0.349 0.231 0.968
Al 0.391 0.437 0.063
Al 0.403 0.963 0.954
Al 0.345 0.711 0.042
Al 0.689 0.563 0.954
Al 0.728 0.766 0.061
Al 0.733 0.288 0.951
Al 0.671 0.039 0.061
S 0.098 0.067 0.198
S 0.013 0.988 0.815
S 0.931 0.418 0.187
S 0.161 0.667 0.807
S 0.414 0.436 0.201
S 0.254 0.358 0.856
S 0.232 0.770 0.160
S 0.476 0.031 0.821
S 0.758 0.758 0.200
S 0.643 0.656 0.821
S 0.577 0.089 0.190
S 0.788 0.312 0.810
Cl 0.559 0.870 0.405
Cl 0.164 0.865 0.605
Cl 0.018 0.212 0.609
Cl 0.154 0.554 0.605
Cl 0.423 0.214 0.403
Cl 0.427 0.522 0.409
Cl 0.937 0.465 0.403
Cl 0.651 0.930 0.633
Cl 0.926 0.155 0.386
Cl 0.643 0.614 0.606
Cl 0.111 0.789 0.375
Cl 0.457 0.290 0.642
O 0.254 0.328 0.050
O 0.268 0.848 0.965
O 0.933 0.760 0.986
O 0.925 0.252 0.022
O 0.592 0.670 0.026
O 0.589 0.179 0.989
O 0.261 0.092 0.997
O 0.266 0.585 0.013
O 0.915 0.004 0.026
O 0.928 0.514 0.980
O 0.600 0.425 0.991
O 0.592 0.918 0.025
Ca has 5 or 6 S/Cl at 2.62–3.07 Å (uncounted ones from 3.16); Al has 4 S/O at 1.78–2.19 Å.
By those neighbours, the Ca polyhedra share corners, edges and faces with one another and form sheets; the Al polyhedra share corners with one another and form sheets. All the bonds between cations and anions together form a three-dimensional network.

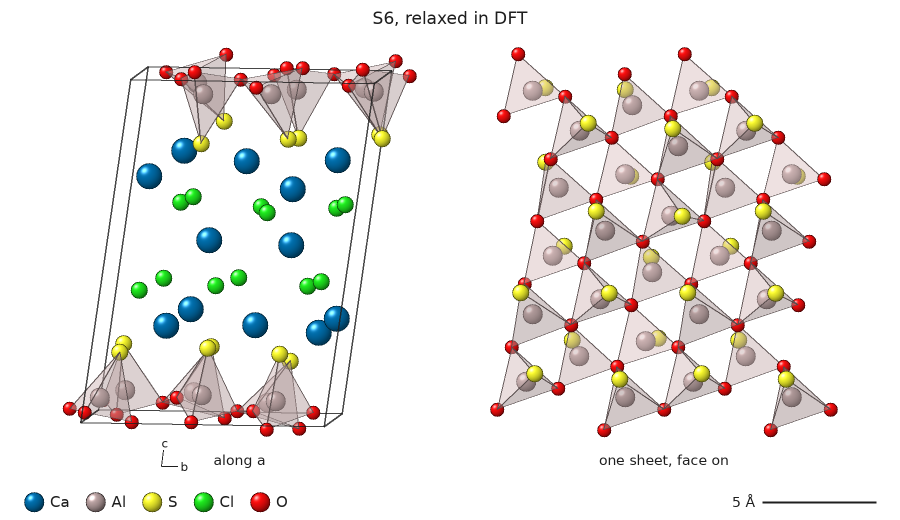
S6, relaxed in DFT, seen along a (left) and as one sheet, face on (right), with its conventional cell outlined. Polyhedra are drawn round Al, and the bonds of Ca are left out.

Volume 20.87 Å³/atom. Energy +3.7 meV/atom above DFT's lowest, where the learned potential had +4.1 above its own lowest of these.
On the final k-mesh, 3×2×2, the largest force is 0.028 eV/Å.
The gap is 3.34 eV, and the smallest direct one 3.41 eV.
The valence top lies at k = (0.000, 0.500, 0.000) in the calculated cell's axes, and is 89% S p and 4% Ca d. Its inverse masses along x, y and z are 1.46, 0.59 and 0.00 per electron mass.
The conduction bottom lies at k = (0.000, 0.000, 0.000) in the calculated cell's axes, and is 25% O s, 24% Al s, 18% Ca s, 13% S s and 7% Ca d. Its inverse masses along x, y and z are 2.49, 2.07 and 1.50 per electron mass.
The relaxation and the bands in r²SCAN+rVV10 took 2148 s on 60 CPU cores (Intel(R) Xeon(R) Processor).
In our DFT code, on that code's own k-mesh, r²SCAN without rVV10 gives a gap of 3.40 eV and the hybrid with 31.3% exact exchange 5.39 eV. That share is 1/ε∞, with ε∞ = 3.19 from r²SCAN's linear response for S2, since this one's own ε∞ wasn't calculated. Adding the shift gives 5.34 eV.
The density of states per eV and atom, smeared by 0.1 eV, against the energy in eV from the valence top. An orbital's share counts only what lies in the atoms' spheres. Energies with no states are left out. Columns: total, O p, S p, Cl p, Ca d.
-8.0: 0.29 0.15 0.00 0.00 0.00
-7.8: 0.27 0.14 0.00 0.00 0.00
-7.6: 0.20 0.11 0.00 0.00 0.00
-7.4: 0.10 0.06 0.00 0.00 0.00
-7.2: 0.11 0.06 0.00 0.00 0.00
-7.0: 0.17 0.10 0.00 0.00 0.00
-6.8: 0.27 0.15 0.00 0.00 0.00
-6.6: 0.23 0.14 0.00 0.00 0.00
-6.4: 0.26 0.15 0.00 0.00 0.00
-6.2: 0.31 0.18 0.00 0.00 0.00
-6.0: 0.34 0.21 0.00 0.00 0.00
-5.8: 0.37 0.23 0.00 0.00 0.00
-5.6: 0.26 0.17 0.00 0.00 0.00
-5.4: 0.17 0.11 0.00 0.00 0.00
-5.2: 0.24 0.15 0.00 0.00 0.00
-5.0: 0.26 0.16 0.00 0.00 0.00
-4.8: 0.34 0.20 0.01 0.01 0.00
-4.6: 0.50 0.20 0.01 0.05 0.00
-4.4: 0.54 0.21 0.01 0.06 0.00
-4.2: 0.60 0.17 0.01 0.10 0.00
-4.0: 0.77 0.12 0.02 0.18 0.01
-3.8: 0.88 0.11 0.02 0.21 0.01
-3.6: 0.77 0.04 0.02 0.21 0.01
-3.4: 0.70 0.02 0.02 0.20 0.01
-3.2: 0.75 0.02 0.03 0.21 0.01
-3.0: 0.76 0.02 0.04 0.20 0.01
-2.8: 0.98 0.03 0.07 0.24 0.02
-2.6: 1.00 0.03 0.08 0.24 0.01
-2.4: 0.86 0.03 0.09 0.17 0.01
-2.2: 0.63 0.03 0.10 0.07 0.01
-2.0: 0.54 0.03 0.10 0.03 0.01
-1.8: 0.42 0.02 0.08 0.02 0.01
-1.6: 0.48 0.02 0.10 0.02 0.01
-1.4: 0.28 0.01 0.06 0.01 0.01
-1.2: 0.45 0.01 0.11 0.01 0.01
-1.0: 0.35 0.01 0.08 0.00 0.01
-0.8: 0.27 0.00 0.07 0.00 0.01
-0.6: 0.30 0.00 0.08 0.00 0.01
-0.4: 0.27 0.00 0.07 0.00 0.01
-0.2: 0.12 0.00 0.03 0.00 0.00
0.0: 0.04 0.00 0.01 0.00 0.00
3.4: 0.02 0.00 0.00 0.00 0.00
3.6: 0.02 0.00 0.00 0.00 0.00
3.8: 0.16 0.00 0.00 0.00 0.04
4.0: 0.43 0.01 0.00 0.00 0.12
4.2: 0.49 0.01 0.00 0.01 0.16
4.4: 0.59 0.01 0.00 0.01 0.22
4.6: 0.73 0.01 0.01 0.01 0.29
4.8: 0.86 0.01 0.01 0.01 0.35
5.0: 0.83 0.01 0.01 0.01 0.34
5.2: 0.84 0.01 0.01 0.01 0.35
5.4: 0.90 0.01 0.01 0.01 0.39
5.6: 0.85 0.01 0.01 0.01 0.37
5.8: 1.00 0.02 0.01 0.01 0.47
6.0: 1.12 0.02 0.01 0.01 0.55
6.2: 1.06 0.02 0.01 0.01 0.53
6.4: 0.95 0.02 0.01 0.01 0.44
6.6: 0.78 0.02 0.01 0.01 0.33

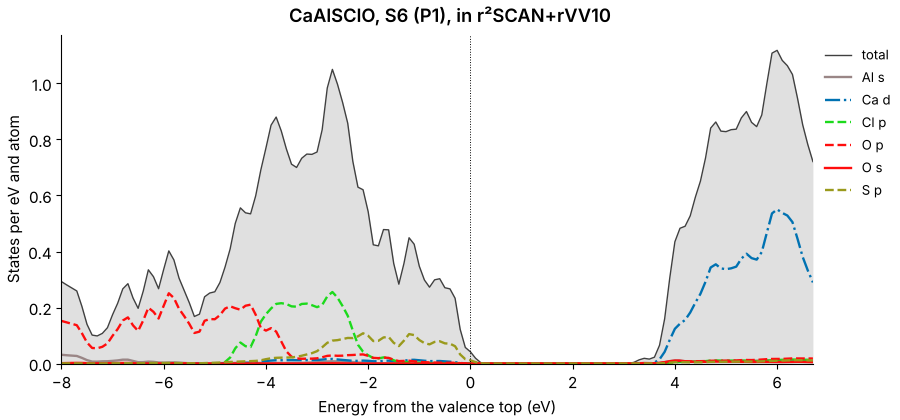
Density of states of S6, smeared by 0.1 eV. The gap on the k-mesh is 3.34 eV. The valence top has most weight on S p, and the conduction bottom on O s. No bands along a path were calculated for this cell of 60 atoms.

S7, an ordered state, has 60 atoms in the cell that was calculated.
Its relaxation, from the learned potential's structure, with the volume in Å³/atom, the pressure in GPa, the largest force in eV/Å and the energy in meV/atom above the last step's:
21.281 +0.21 0.081 +0.23
20.889 +0.87 0.073 +0.75
21.213 +0.03 0.018 0.00
Relaxed:
P1; a 7.460, b 11.368, c 15.804, α 91.3, β 102.4, γ 102.8
Ca 0.762 0.675 0.297
Ca 0.276 0.589 0.732
Ca 0.340 0.717 0.493
Ca 0.955 0.395 0.489
Ca 0.583 0.223 0.269
Ca 0.345 0.953 0.736
Ca 0.019 0.141 0.245
Ca 0.774 0.849 0.696
Ca 0.183 0.498 0.229
Ca 0.011 0.214 0.705
Ca 0.309 0.867 0.252
Ca 0.594 0.316 0.732
Al 0.195 0.257 0.036
Al 0.103 0.475 0.934
Al 0.139 0.982 0.028
Al 0.142 0.750 0.931
Al 0.868 0.599 0.043
Al 0.758 0.810 0.937
Al 0.830 0.322 0.041
Al 0.807 0.083 0.926
Al 0.533 0.933 0.044
Al 0.445 0.150 0.944
Al 0.481 0.659 0.043
Al 0.494 0.424 0.948
S 0.557 0.796 0.814
S 0.593 0.009 0.178
S 0.081 0.775 0.793
S 0.443 0.673 0.174
S 0.989 0.432 0.796
S 0.296 0.306 0.173
S 0.314 0.164 0.810
S 0.041 0.959 0.145
S 0.739 0.104 0.787
S 0.976 0.661 0.179
S 0.544 0.493 0.829
S 0.846 0.329 0.179
Cl 0.052 0.623 0.574
Cl 0.575 0.797 0.387
Cl 0.564 0.630 0.620
Cl 0.681 0.455 0.364
Cl 0.724 0.276 0.587
Cl 0.339 0.094 0.351
Cl 0.247 0.353 0.619
Cl 0.092 0.814 0.382
Cl 0.025 0.998 0.622
Cl 0.223 0.495 0.401
Cl 0.477 0.926 0.593
Cl 0.888 0.186 0.389
O 0.922 0.715 0.969
O 0.942 0.217 0.996
O 0.267 0.126 0.004
O 0.251 0.627 0.965
O 0.596 0.048 0.970
O 0.615 0.554 0.023
O 0.943 0.467 0.007
O 0.915 0.958 0.950
O 0.266 0.383 0.975
O 0.278 0.883 0.000
O 0.610 0.802 0.016
O 0.592 0.297 0.982
Ca has 5 to 7 S/Cl at 2.63–3.13 Å; Al has 4 S/O at 1.78–2.19 Å.
By those neighbours, the Ca polyhedra share corners, edges and faces with one another and form sheets; the Al polyhedra share corners with one another and form sheets. All the bonds between cations and anions together form a three-dimensional network.

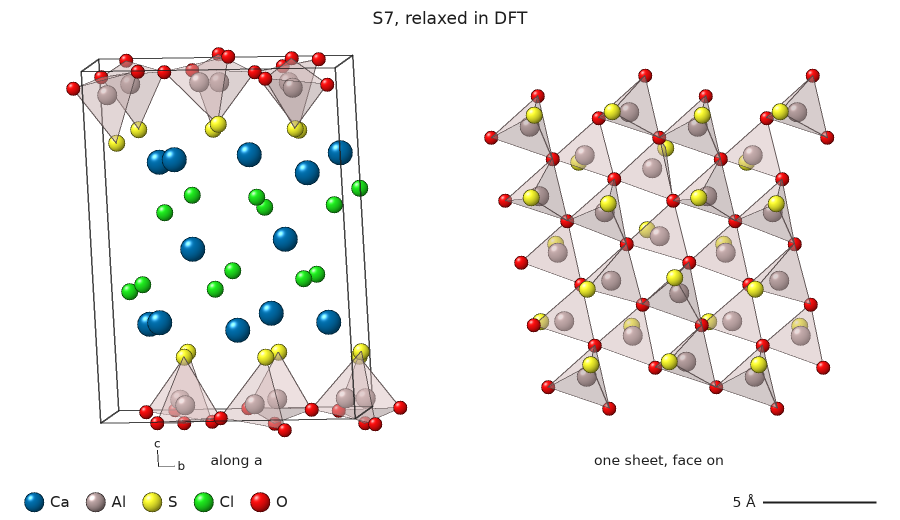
S7, relaxed in DFT, seen along a (left) and as one sheet, face on (right), with its conventional cell outlined. Polyhedra are drawn round Al, and the bonds of Ca are left out.

Volume 21.21 Å³/atom. Energy +4.5 meV/atom above DFT's lowest, where the learned potential had +4.1 above its own lowest of these.
On the final k-mesh, 4×2×2, the largest force is 0.033 eV/Å.
The gap is 3.50 eV, and direct.
The valence top lies at k = (0.000, 0.000, 0.000) in the calculated cell's axes, and is 85% S p, 4% Ca d and 3% O p. Its inverse masses along x, y and z are 1.09, 0.34 and 0.01 per electron mass.
The conduction bottom lies at k = (0.000, 0.000, 0.000) in the calculated cell's axes, and is 29% O s, 26% Al s, 15% Ca s, 12% S s and 6% S p. Its inverse masses along x, y and z are 2.23, 2.17 and 1.31 per electron mass.
The relaxation and the bands in r²SCAN+rVV10 took 2545 s on 60 CPU cores (AMD EPYC).
In our DFT code, on that code's own k-mesh, r²SCAN without rVV10 gives a gap of 3.55 eV and the hybrid with 31.3% exact exchange 5.58 eV. That share is 1/ε∞, with ε∞ = 3.19 from r²SCAN's linear response for S2, since this one's own ε∞ wasn't calculated. Adding the shift gives 5.53 eV.
The density of states per eV and atom, smeared by 0.1 eV, against the energy in eV from the valence top. An orbital's share counts only what lies in the atoms' spheres. Energies with no states are left out. Columns: total, O p, S p, Cl p, Ca d.
-8.0: 0.26 0.14 0.00 0.00 0.00
-7.8: 0.31 0.16 0.00 0.00 0.00
-7.6: 0.25 0.13 0.00 0.00 0.00
-7.4: 0.16 0.09 0.00 0.00 0.00
-7.2: 0.13 0.07 0.00 0.00 0.00
-7.0: 0.13 0.07 0.00 0.00 0.00
-6.8: 0.19 0.11 0.00 0.00 0.00
-6.6: 0.25 0.14 0.00 0.00 0.00
-6.4: 0.19 0.11 0.00 0.00 0.00
-6.2: 0.30 0.18 0.00 0.00 0.00
-6.0: 0.31 0.19 0.00 0.00 0.00
-5.8: 0.38 0.23 0.00 0.00 0.00
-5.6: 0.30 0.19 0.00 0.00 0.00
-5.4: 0.28 0.18 0.00 0.00 0.00
-5.2: 0.19 0.13 0.00 0.00 0.00
-5.0: 0.20 0.13 0.00 0.00 0.00
-4.8: 0.29 0.18 0.00 0.00 0.00
-4.6: 0.30 0.18 0.00 0.00 0.00
-4.4: 0.31 0.18 0.01 0.00 0.00
-4.2: 0.42 0.20 0.01 0.03 0.00
-4.0: 0.51 0.19 0.01 0.06 0.00
-3.8: 0.65 0.12 0.01 0.14 0.01
-3.6: 0.74 0.09 0.02 0.17 0.01
-3.4: 0.84 0.04 0.03 0.22 0.01
-3.2: 0.70 0.02 0.03 0.19 0.01
-3.0: 0.81 0.02 0.04 0.22 0.02
-2.8: 0.95 0.02 0.06 0.25 0.02
-2.6: 1.05 0.03 0.08 0.26 0.02
-2.4: 0.97 0.03 0.08 0.23 0.02
-2.2: 1.05 0.03 0.10 0.23 0.02
-2.0: 0.82 0.03 0.09 0.15 0.01
-1.8: 0.49 0.02 0.08 0.05 0.01
-1.6: 0.51 0.02 0.10 0.03 0.01
-1.4: 0.37 0.01 0.08 0.01 0.01
-1.2: 0.32 0.01 0.07 0.01 0.01
-1.0: 0.28 0.01 0.06 0.00 0.01
-0.8: 0.36 0.01 0.09 0.00 0.01
-0.6: 0.39 0.01 0.10 0.00 0.01
-0.4: 0.29 0.00 0.08 0.00 0.01
-0.2: 0.26 0.00 0.07 0.00 0.01
0.0: 0.16 0.00 0.04 0.00 0.00
0.2: 0.01 0.00 0.00 0.00 0.00
3.4: 0.01 0.00 0.00 0.00 0.00
3.6: 0.01 0.00 0.00 0.00 0.00
3.8: 0.04 0.00 0.00 0.00 0.00
4.0: 0.19 0.00 0.00 0.00 0.04
4.2: 0.44 0.01 0.01 0.00 0.13
4.4: 0.49 0.01 0.00 0.01 0.16
4.6: 0.53 0.01 0.00 0.01 0.18
4.8: 0.62 0.01 0.00 0.01 0.23
5.0: 0.72 0.01 0.01 0.01 0.27
5.2: 0.80 0.01 0.01 0.01 0.31
5.4: 0.81 0.01 0.01 0.01 0.32
5.6: 0.87 0.01 0.01 0.01 0.36
5.8: 0.92 0.02 0.01 0.01 0.39
6.0: 0.92 0.02 0.01 0.01 0.40
6.2: 0.95 0.02 0.01 0.01 0.43
6.4: 0.99 0.02 0.01 0.01 0.48
6.6: 0.95 0.02 0.01 0.01 0.46
6.8: 0.90 0.02 0.01 0.01 0.42
7.0: 0.82 0.02 0.01 0.01 0.35

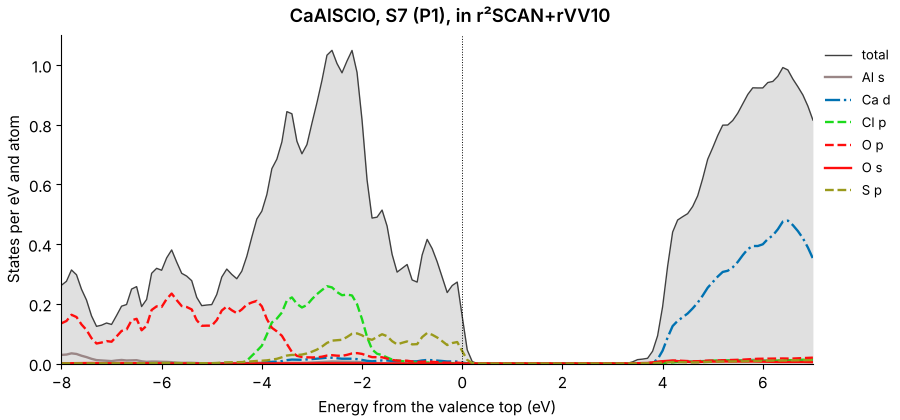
Density of states of S7, smeared by 0.1 eV. The gap on the k-mesh is 3.50 eV. The valence top has most weight on S p, and the conduction bottom on O s. No bands along a path were calculated for this cell of 60 atoms.

S8, an ordered state, has 60 atoms in the cell that was calculated.
Its relaxation, from the learned potential's structure, with the volume in Å³/atom, the pressure in GPa, the largest force in eV/Å and the energy in meV/atom above the last step's:
20.930 +0.21 0.077 +0.20
20.545 +0.93 0.084 +0.81
20.873 +0.04 0.018 0.00
Relaxed:
P1; a 7.510, b 11.251, c 16.211, α 110.3, β 90.2, γ 102.1
Ca 0.958 0.699 0.253
Ca 0.785 0.898 0.709
Ca 0.102 0.327 0.505
Ca 0.938 0.646 0.482
Ca 0.253 0.071 0.279
Ca 0.692 0.590 0.743
Ca 0.757 0.115 0.282
Ca 0.280 0.857 0.705
Ca 0.474 0.744 0.269
Ca 0.082 0.271 0.734
Ca 0.347 0.374 0.240
Ca 0.566 0.225 0.719
Al 0.987 0.149 0.049
Al 0.000 0.868 0.941
Al 0.035 0.422 0.046
Al 0.959 0.592 0.943
Al 0.305 0.811 0.041
Al 0.345 0.532 0.939
Al 0.362 0.086 0.042
Al 0.304 0.256 0.937
Al 0.647 0.483 0.047
Al 0.688 0.205 0.945
Al 0.689 0.759 0.049
Al 0.623 0.928 0.941
S 0.798 0.148 0.818
S 0.038 0.168 0.185
S 0.528 0.802 0.807
S 0.156 0.510 0.180
S 0.002 0.794 0.800
S 0.242 0.822 0.172
S 0.887 0.461 0.809
S 0.505 0.158 0.173
S 0.403 0.455 0.803
S 0.640 0.511 0.185
S 0.273 0.124 0.801
S 0.768 0.848 0.189
Cl 0.311 0.237 0.598
Cl 0.995 0.073 0.392
Cl 0.732 0.737 0.390
Cl 0.876 0.379 0.394
Cl 0.042 0.901 0.596
Cl 0.165 0.594 0.592
Cl 0.669 0.635 0.593
Cl 0.209 0.722 0.386
Cl 0.536 0.957 0.617
Cl 0.370 0.335 0.392
Cl 0.831 0.254 0.602
Cl 0.503 0.016 0.371
O 0.204 0.648 0.969
O 0.216 0.173 0.011
O 0.888 0.264 0.023
O 0.877 0.741 0.978
O 0.545 0.321 0.974
O 0.539 0.840 0.013
O 0.218 0.924 0.004
O 0.211 0.400 0.968
O 0.865 0.988 0.979
O 0.882 0.509 0.018
O 0.551 0.594 0.013
O 0.545 0.075 0.971
Ca has 5 to 7 S/Cl at 2.66–3.10 Å; Al has 4 S/O at 1.78–2.18 Å.
By those neighbours, the Ca polyhedra share corners, edges and faces with one another and form sheets; the Al polyhedra share corners with one another and form sheets. All the bonds between cations and anions together form a three-dimensional network.

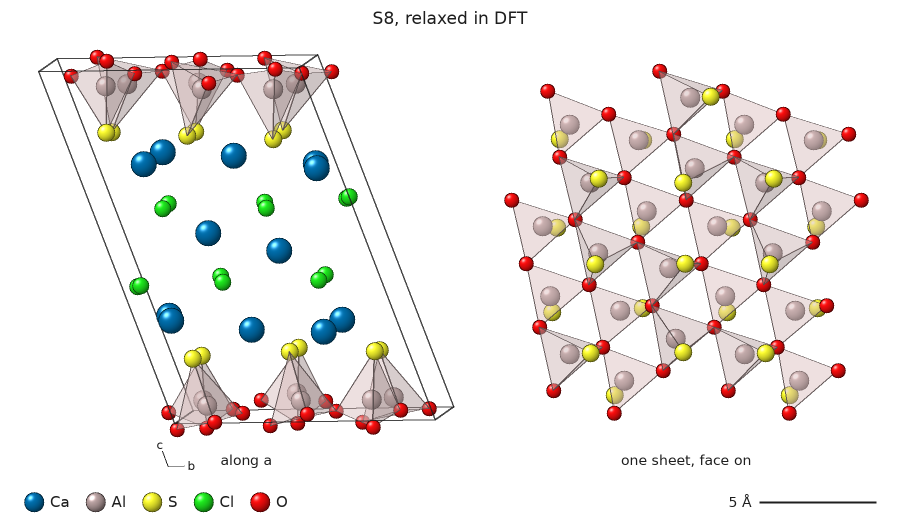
S8, relaxed in DFT, seen along a (left) and as one sheet, face on (right), with its conventional cell outlined. Polyhedra are drawn round Al, and the bonds of Ca are left out.

Volume 20.87 Å³/atom. Energy +3.5 meV/atom above DFT's lowest, where the learned potential had +4.1 above its own lowest of these.
On the final k-mesh, 3×3×2, the largest force is 0.018 eV/Å.
The gap is 3.52 eV, and the smallest direct one 3.57 eV.
The valence top lies at k = (0.000, 0.333, 0.000) in the calculated cell's axes, and is 89% S p and 6% Ca d. Its inverse masses along x, y and z are 1.39, 0.23 and 0.00 per electron mass.
The conduction bottom lies at k = (0.000, 0.000, 0.000) in the calculated cell's axes, and is 28% O s, 26% Al s, 15% Ca s, 12% S s and 6% S p. Its inverse masses along x, y and z are 2.31, 2.04 and 1.31 per electron mass.
The relaxation and the bands in r²SCAN+rVV10 took 2223 s on 60 CPU cores (Intel(R) Xeon(R) Processor).
In our DFT code, on that code's own k-mesh, r²SCAN without rVV10 gives a gap of 3.55 eV and the hybrid with 31.3% exact exchange 5.58 eV. That share is 1/ε∞, with ε∞ = 3.19 from r²SCAN's linear response for S2, since this one's own ε∞ wasn't calculated. Adding the shift gives 5.55 eV.
The density of states per eV and atom, smeared by 0.1 eV, against the energy in eV from the valence top. An orbital's share counts only what lies in the atoms' spheres. Energies with no states are left out. Columns: total, O p, S p, Cl p, Ca d.
-8.0: 0.28 0.14 0.00 0.00 0.00
-7.8: 0.31 0.16 0.00 0.00 0.00
-7.6: 0.28 0.15 0.00 0.00 0.00
-7.4: 0.10 0.05 0.00 0.00 0.00
-7.2: 0.12 0.07 0.00 0.00 0.00
-7.0: 0.14 0.08 0.00 0.00 0.00
-6.8: 0.20 0.11 0.00 0.00 0.00
-6.6: 0.26 0.15 0.00 0.00 0.00
-6.4: 0.22 0.13 0.00 0.00 0.00
-6.2: 0.30 0.18 0.00 0.00 0.00
-6.0: 0.29 0.18 0.00 0.00 0.00
-5.8: 0.40 0.25 0.00 0.00 0.00
-5.6: 0.32 0.20 0.00 0.00 0.00
-5.4: 0.20 0.13 0.00 0.00 0.00
-5.2: 0.18 0.12 0.00 0.00 0.00
-5.0: 0.21 0.13 0.00 0.00 0.00
-4.8: 0.29 0.18 0.00 0.00 0.00
-4.6: 0.32 0.19 0.00 0.00 0.00
-4.4: 0.36 0.22 0.01 0.00 0.00
-4.2: 0.36 0.21 0.01 0.00 0.00
-4.0: 0.38 0.18 0.01 0.02 0.00
-3.8: 0.42 0.11 0.01 0.07 0.00
-3.6: 0.59 0.06 0.02 0.13 0.01
-3.4: 0.83 0.03 0.03 0.21 0.01
-3.2: 0.75 0.02 0.04 0.18 0.01
-3.0: 0.74 0.03 0.05 0.17 0.01
-2.8: 0.92 0.03 0.07 0.21 0.02
-2.6: 1.02 0.03 0.07 0.24 0.02
-2.4: 0.93 0.02 0.06 0.24 0.02
-2.2: 1.01 0.02 0.07 0.26 0.02
-2.0: 0.98 0.03 0.10 0.21 0.02
-1.8: 0.73 0.02 0.09 0.13 0.01
-1.6: 0.72 0.02 0.11 0.09 0.01
-1.4: 0.49 0.02 0.09 0.04 0.01
-1.2: 0.26 0.01 0.06 0.01 0.01
-1.0: 0.34 0.01 0.08 0.01 0.01
-0.8: 0.48 0.01 0.11 0.01 0.01
-0.6: 0.25 0.00 0.06 0.00 0.01
-0.4: 0.31 0.00 0.08 0.00 0.01
-0.2: 0.23 0.00 0.06 0.00 0.01
0.0: 0.09 0.00 0.03 0.00 0.00
0.2: 0.01 0.00 0.00 0.00 0.00
3.6: 0.02 0.00 0.00 0.00 0.00
3.8: 0.10 0.00 0.00 0.00 0.02
4.0: 0.17 0.00 0.00 0.00 0.04
4.2: 0.39 0.01 0.00 0.00 0.11
4.4: 0.45 0.01 0.00 0.00 0.14
4.6: 0.51 0.01 0.00 0.01 0.17
4.8: 0.59 0.01 0.01 0.01 0.21
5.0: 0.67 0.01 0.01 0.01 0.25
5.2: 0.74 0.01 0.01 0.01 0.28
5.4: 0.76 0.01 0.01 0.01 0.30
5.6: 0.81 0.01 0.01 0.01 0.34
5.8: 0.85 0.01 0.01 0.01 0.36
6.0: 0.89 0.02 0.01 0.01 0.38
6.2: 0.95 0.02 0.01 0.01 0.43
6.4: 1.00 0.02 0.01 0.01 0.47
6.6: 1.00 0.02 0.01 0.01 0.48
6.8: 0.95 0.02 0.01 0.01 0.44
7.0: 0.85 0.02 0.01 0.01 0.38

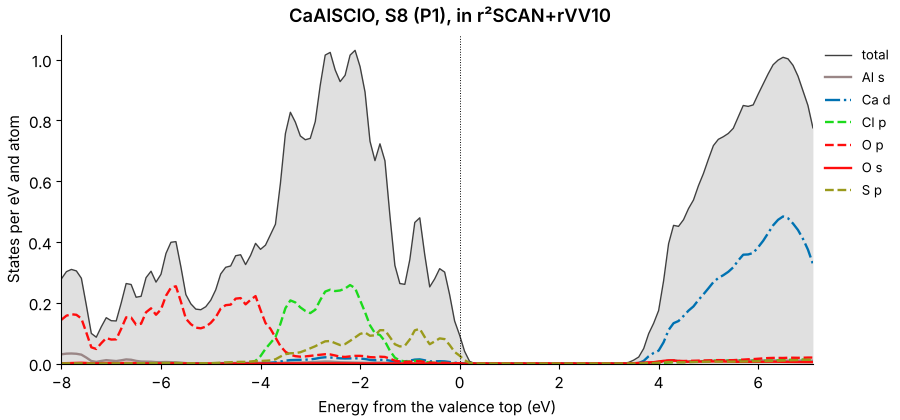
Density of states of S8, smeared by 0.1 eV. The gap on the k-mesh is 3.52 eV. The valence top has most weight on S p, and the conduction bottom on O s. No bands along a path were calculated for this cell of 60 atoms.

S9, an ordered state, has 60 atoms in the cell that was calculated.
Its relaxation, from the learned potential's structure, with the volume in Å³/atom, the pressure in GPa, the largest force in eV/Å and the energy in meV/atom above the last step's:
21.035 +0.23 0.069 +0.17
20.617 +1.13 0.071 +1.26
21.018 +0.04 0.017 0.00
Relaxed:
P1; a 7.351, b 11.544, c 15.387, α 93.6, β 94.2, γ 103.7
Ca 0.808 0.659 0.317
Ca 0.748 0.262 0.740
Ca 0.466 0.735 0.512
Ca 0.671 0.345 0.480
Ca 0.540 0.170 0.244
Ca 0.945 0.598 0.734
Ca 0.029 0.150 0.258
Ca 0.327 0.422 0.674
Ca 0.192 0.490 0.257
Ca 0.595 0.918 0.745
Ca 0.391 0.825 0.254
Ca 0.107 0.936 0.732
Al 0.630 0.916 0.049
Al 0.555 0.129 0.942
Al 0.578 0.640 0.049
Al 0.609 0.406 0.941
Al 0.290 0.250 0.043
Al 0.224 0.464 0.942
Al 0.247 0.977 0.050
Al 0.277 0.738 0.945
Al 0.963 0.582 0.049
Al 0.894 0.796 0.947
Al 0.910 0.307 0.045
Al 0.937 0.068 0.941
S 0.932 0.097 0.804
S 0.696 0.982 0.184
S 0.098 0.428 0.809
S 0.516 0.636 0.184
S 0.622 0.453 0.808
S 0.332 0.314 0.178
S 0.803 0.775 0.811
S 0.207 0.988 0.188
S 0.283 0.769 0.808
S 0.039 0.660 0.182
S 0.441 0.106 0.807
S 0.854 0.318 0.181
Cl 0.345 0.914 0.606
Cl 0.677 0.841 0.385
Cl 0.952 0.305 0.600
Cl 0.476 0.533 0.394
Cl 0.460 0.240 0.607
Cl 0.335 0.212 0.382
Cl 0.196 0.600 0.604
Cl 0.184 0.773 0.391
Cl 0.660 0.548 0.598
Cl 0.936 0.479 0.386
Cl 0.800 0.873 0.609
Cl 0.787 0.167 0.383
O 0.373 0.368 0.973
O 0.380 0.871 0.018
O 0.705 0.783 0.017
O 0.698 0.279 0.972
O 0.041 0.699 0.978
O 0.042 0.203 0.009
O 0.374 0.119 0.016
O 0.366 0.613 0.976
O 0.702 0.031 0.975
O 0.715 0.537 0.016
O 0.042 0.451 0.016
O 0.032 0.948 0.980
Ca has 6 or 7 S/Cl at 2.70–3.18 Å; Al has 4 S/O at 1.79–2.16 Å.
By those neighbours, the Ca polyhedra share corners, edges and faces with one another and form sheets; the Al polyhedra share corners with one another and form sheets. All the bonds between cations and anions together form a three-dimensional network.

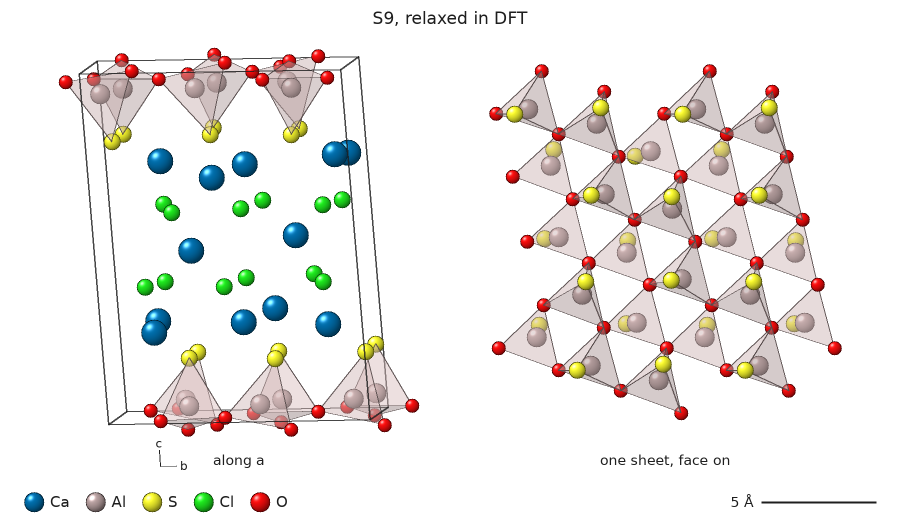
S9, relaxed in DFT, seen along a (left) and as one sheet, face on (right), with its conventional cell outlined. Polyhedra are drawn round Al, and the bonds of Ca are left out.

Volume 21.02 Å³/atom. Energy +4.0 meV/atom above DFT's lowest, where the learned potential had +4.3 above its own lowest of these.
On the final k-mesh, 3×2×2, the largest force is 0.020 eV/Å.
The gap is 3.46 eV, and the smallest direct one 3.54 eV.
The valence top lies at k = (0.000, 0.500, 0.000) in the calculated cell's axes, and is 88% S p and 6% Ca d. Its inverse masses along x, y and z are 1.88, 0.74 and 0.01 per electron mass.
The conduction bottom lies at k = (0.000, 0.000, 0.000) in the calculated cell's axes, and is 25% O s, 21% Al s, 17% Ca d, 14% Ca s and 10% S s. Its inverse masses along x, y and z are 2.70, 1.76 and 0.79 per electron mass.
The relaxation and the bands in r²SCAN+rVV10 took 2652 s on 60 CPU cores (Intel(R) Xeon(R) Processor).
In our DFT code, on that code's own k-mesh, r²SCAN without rVV10 gives a gap of 3.51 eV and the hybrid with 31.3% exact exchange 5.55 eV. That share is 1/ε∞, with ε∞ = 3.19 from r²SCAN's linear response for S2, since this one's own ε∞ wasn't calculated. Adding the shift gives 5.49 eV.
The density of states per eV and atom, smeared by 0.1 eV, against the energy in eV from the valence top. An orbital's share counts only what lies in the atoms' spheres. Energies with no states are left out. Columns: total, O p, S p, Cl p, Ca d.
-8.0: 0.29 0.15 0.00 0.00 0.00
-7.8: 0.30 0.16 0.00 0.00 0.00
-7.6: 0.25 0.13 0.00 0.00 0.00
-7.4: 0.15 0.08 0.00 0.00 0.00
-7.2: 0.11 0.06 0.00 0.00 0.00
-7.0: 0.12 0.07 0.00 0.00 0.00
-6.8: 0.19 0.11 0.00 0.00 0.00
-6.6: 0.30 0.17 0.00 0.00 0.00
-6.4: 0.16 0.10 0.00 0.00 0.00
-6.2: 0.37 0.22 0.00 0.00 0.00
-6.0: 0.33 0.20 0.00 0.00 0.00
-5.8: 0.32 0.20 0.00 0.00 0.00
-5.6: 0.33 0.21 0.00 0.00 0.00
-5.4: 0.23 0.15 0.00 0.00 0.00
-5.2: 0.18 0.12 0.00 0.00 0.00
-5.0: 0.23 0.15 0.00 0.00 0.00
-4.8: 0.29 0.18 0.00 0.00 0.00
-4.6: 0.32 0.20 0.00 0.00 0.00
-4.4: 0.27 0.16 0.00 0.00 0.00
-4.2: 0.31 0.18 0.01 0.01 0.00
-4.0: 0.43 0.19 0.01 0.04 0.00
-3.8: 0.46 0.13 0.01 0.07 0.00
-3.6: 0.60 0.07 0.02 0.13 0.01
-3.4: 0.73 0.03 0.03 0.19 0.01
-3.2: 0.80 0.02 0.04 0.20 0.01
-3.0: 0.82 0.03 0.05 0.19 0.01
-2.8: 0.65 0.02 0.05 0.13 0.01
-2.6: 0.69 0.02 0.06 0.15 0.01
-2.4: 0.87 0.02 0.07 0.19 0.02
-2.2: 1.08 0.03 0.10 0.24 0.02
-2.0: 1.11 0.03 0.12 0.22 0.02
-1.8: 0.98 0.03 0.11 0.19 0.02
-1.6: 0.77 0.02 0.08 0.17 0.01
-1.4: 0.48 0.01 0.06 0.09 0.01
-1.2: 0.25 0.01 0.05 0.02 0.01
-1.0: 0.43 0.01 0.10 0.01 0.01
-0.8: 0.46 0.01 0.11 0.01 0.01
-0.6: 0.25 0.00 0.06 0.00 0.01
-0.4: 0.35 0.00 0.09 0.00 0.01
-0.2: 0.23 0.00 0.06 0.00 0.01
0.0: 0.08 0.00 0.02 0.00 0.00
0.2: 0.01 0.00 0.00 0.00 0.00
3.4: 0.02 0.00 0.00 0.00 0.00
3.6: 0.02 0.00 0.00 0.00 0.00
3.8: 0.07 0.00 0.00 0.00 0.02
4.0: 0.16 0.00 0.00 0.00 0.04
4.2: 0.41 0.01 0.01 0.00 0.10
4.4: 0.48 0.01 0.01 0.00 0.14
4.6: 0.52 0.01 0.01 0.01 0.17
4.8: 0.50 0.01 0.00 0.01 0.18
5.0: 0.64 0.01 0.00 0.01 0.25
5.2: 0.65 0.01 0.00 0.01 0.25
5.4: 0.72 0.01 0.01 0.01 0.28
5.6: 0.83 0.01 0.01 0.01 0.34
5.8: 0.94 0.01 0.01 0.01 0.41
6.0: 0.97 0.02 0.01 0.01 0.42
6.2: 1.02 0.02 0.01 0.01 0.46
6.4: 1.08 0.02 0.01 0.01 0.51
6.6: 1.09 0.02 0.01 0.02 0.52
6.8: 0.97 0.02 0.01 0.02 0.47
7.0: 0.86 0.02 0.01 0.01 0.37

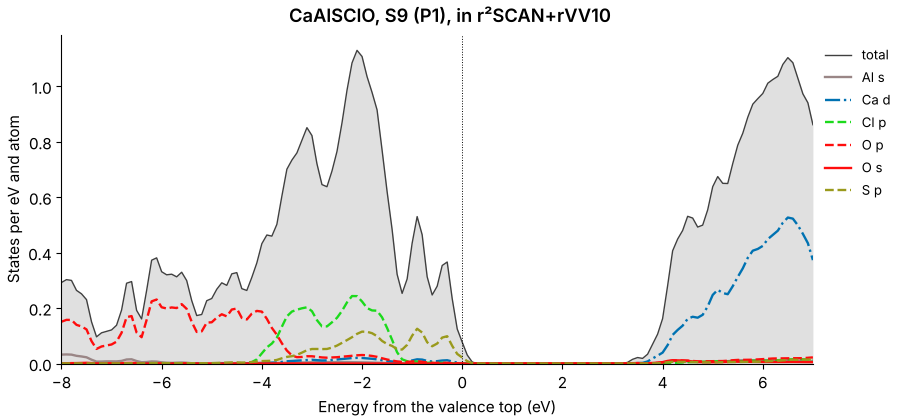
Density of states of S9, smeared by 0.1 eV. The gap on the k-mesh is 3.46 eV. The valence top has most weight on S p, and the conduction bottom on O s. No bands along a path were calculated for this cell of 60 atoms.
